# The electronic structure of ScTl8FeBr12Cl2, state by state (part 2 of 2)

The nominal charges in ScTl8FeBr12Cl2 are Sc +3, Tl +1, Fe +3, Br -1 and Cl -1. A search with a learned interatomic potential found its low states, of which a few were chosen to stand for the rest. The states were relaxed in DFT (VASP 6.6.1, r²SCAN+rVV10, PAW, a cutoff of 600 eV, no spin-orbit coupling and no U), keeping their symmetry. They were picked by the potential's energies, as the lowest states of the close polymorphs and of some unlike ones, with samples of the orderings, so some low states are left out. The relaxations used a coarser k-mesh than the final energies and bands. Spins started parallel, so other magnetic orders weren't tried here. A structure is given by its space group, its conventional cell in Å and degrees, and one atom of each site, with its Wyckoff position and fractional coordinates. Wave vectors and meshes refer to the primitive cell that was calculated, which isn't always the one printed. An atom's neighbours are those within 1.2 times the distance of its nearest, with each distance scaled by the two atoms' covalent radii, and any within the sum of those radii.

F2-1089, an ordering of polymorph F2, has 48 atoms in the cell that was calculated.
Relaxed:
P1; a 9.306, b 12.022, c 14.407, α 109.3, β 90.1, γ 90.1
Sc 0.501 0.001 0.002
Sc 0.504 0.004 0.501
Tl 0.758 0.746 0.749
Tl 0.753 0.253 0.750
Tl 0.228 0.494 0.748
Tl 0.778 0.498 0.244
Tl 0.096 0.154 0.476
Tl 0.903 0.160 0.975
Tl 0.895 0.845 0.520
Tl 0.103 0.840 0.028
Tl 0.242 0.269 0.254
Tl 0.248 0.744 0.249
Tl 0.730 0.014 0.257
Tl 0.269 0.000 0.751
Tl 0.605 0.654 0.976
Tl 0.397 0.651 0.481
Tl 0.400 0.346 0.026
Tl 0.594 0.350 0.524
Fe 0.006 0.500 0.004
Fe 0.004 0.497 0.498
Br 0.936 0.598 0.880
Br 0.569 0.109 0.877
Br 0.436 0.893 0.127
Br 0.912 0.314 0.357
Br 0.085 0.315 0.860
Br 0.263 0.585 0.005
Br 0.237 0.090 0.012
Br 0.746 0.413 0.994
Br 0.766 0.912 0.995
Br 0.087 0.681 0.638
Br 0.929 0.000 0.748
Br 0.068 0.989 0.254
Br 0.423 0.112 0.378
Br 0.072 0.595 0.375
Br 0.414 0.812 0.857
Br 0.592 0.816 0.355
Br 0.748 0.589 0.505
Br 0.240 0.908 0.492
Br 0.571 0.893 0.625
Br 0.927 0.399 0.619
Br 0.587 0.192 0.147
Br 0.410 0.191 0.647
Br 0.433 0.501 0.254
Br 0.571 0.502 0.750
Cl 0.071 0.402 0.114
Cl 0.934 0.669 0.133
Cl 0.747 0.093 0.512
Cl 0.239 0.412 0.491
Sc has 6 Br/Cl at 2.49–2.69 Å; Tl has 7 or 8 Br/Cl at 3.16–3.78 Å (uncounted ones from 3.76); Fe has 6 Br/Cl at 2.35–2.62 Å.
By those neighbours, no two Sc share an anion; the Tl polyhedra share corners, edges and faces with one another and form a three-dimensional network; no two Fe share an anion. All the bonds between cations and anions together form a three-dimensional network.
Volume 31.69 Å³/atom. Energy +9.9 meV/atom above DFT's lowest, where the learned potential had +7.3 above its own lowest of these.
On the final k-mesh, 3×2×2, the largest force is 0.053 eV/Å.
The gap is 1.01 eV, and the smallest direct one 1.02 eV.
The valence top lies at k = (0.333, 0.500, 0.000) in the calculated cell's axes in the down spin, and is, by the weights at the k-mesh's own edge, 68% Br p and 29% Tl s. Its inverse masses along x, y and z are 0.57, 0.34 and 0.76 per electron mass.
The conduction bottom lies at k = (0.000, 0.500, 0.000) in the calculated cell's axes in the down spin, and is, by the weights at the k-mesh's own edge, 93% Fe d and 4% Br p. Its inverse masses along x, y and z are 0.07, 0.08 and 0.19 per electron mass.
The net moment's size is 10.00 μB for the 48 atoms, with Cl 0.00 to 0.09, Fe 3.89 to 3.91 and Br 0.00 to 0.12 in the atoms' spheres.
The relaxation and the bands in r²SCAN+rVV10 took 176.22 CPU core-hours.

F2-121, an ordering of polymorph F2, has 48 atoms in the cell that was calculated.
Its relaxation, from the learned potential's structure, with the volume in Å³/atom, the pressure in GPa, the largest force in eV/Å and the energy in meV/atom above the last step's:
31.104 +0.50 0.116 +1.29
31.729 +0.14 0.114 +1.01
31.557 +0.04 0.058 +0.09
31.355 +0.15 0.341 +1.12
31.460 +0.08 0.048 +0.03
31.524 +0.02 0.033 0.00
Relaxed:
P1; a 9.295, b 12.054, c 14.312, α 70.7, β 90.0, γ 89.9
Sc 0.497 0.996 0.997
Sc 0.002 0.498 0.497
Tl 0.250 0.757 0.246
Tl 0.246 0.256 0.251
Tl 0.770 0.494 0.251
Tl 0.232 0.502 0.750
Tl 0.898 0.155 0.523
Tl 0.106 0.157 0.018
Tl 0.101 0.847 0.474
Tl 0.907 0.843 0.979
Tl 0.745 0.244 0.749
Tl 0.745 0.755 0.751
Tl 0.275 0.996 0.749
Tl 0.729 0.002 0.250
Tl 0.398 0.656 0.023
Tl 0.603 0.660 0.522
Tl 0.602 0.346 0.976
Tl 0.398 0.338 0.480
Fe 0.000 0.500 0.000
Fe 0.501 0.002 0.503
Br 0.071 0.598 0.124
Br 0.429 0.106 0.122
Br 0.931 0.401 0.878
Br 0.086 0.312 0.647
Br 0.917 0.316 0.140
Br 0.743 0.590 0.994
Br 0.762 0.090 0.990
Br 0.258 0.413 0.006
Br 0.913 0.687 0.350
Br 0.083 0.684 0.860
Br 0.070 0.001 0.246
Br 0.928 0.999 0.750
Br 0.932 0.608 0.622
Br 0.588 0.810 0.146
Br 0.417 0.815 0.643
Br 0.240 0.087 0.496
Br 0.265 0.590 0.488
Br 0.758 0.914 0.507
Br 0.735 0.409 0.507
Br 0.431 0.902 0.380
Br 0.411 0.187 0.850
Br 0.582 0.185 0.361
Br 0.572 0.500 0.749
Br 0.427 0.498 0.252
Cl 0.569 0.897 0.880
Cl 0.250 0.912 0.007
Cl 0.565 0.093 0.618
Cl 0.067 0.394 0.382
Sc has 6 Br/Cl at 2.44–2.70 Å; Tl has 7 or 8 Br/Cl at 3.17–3.74 Å; Fe has 6 Br/Cl at 2.34–2.63 Å.
By those neighbours, no two Sc share an anion; the Tl polyhedra share corners, edges and faces with one another and form a three-dimensional network; no two Fe share an anion. All the bonds between cations and anions together form a three-dimensional network.

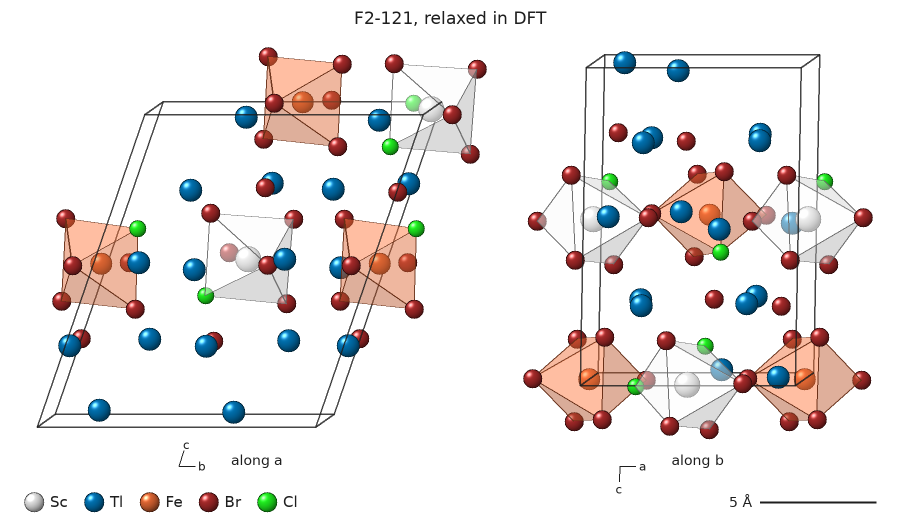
F2-121, relaxed in DFT, seen along a (left) and along b (right), with its conventional cell outlined. Polyhedra are drawn round Sc and Fe, and the bonds of Tl are left out.

Volume 31.52 Å³/atom. Energy +5.2 meV/atom above DFT's lowest, where the learned potential had +2.7 above its own lowest of these.
On the final k-mesh, 3×2×2, the largest force is 0.054 eV/Å.
The gap is 0.97 eV, and direct.
The valence top lies at k = (0.333, 0.500, 0.000) in the calculated cell's axes in the down spin, and is, by the weights at the k-mesh's own edge, 67% Br p and 29% Tl s. Its inverse masses along x, y and z are 0.41, 0.43 and 0.88 per electron mass.
The conduction bottom lies at k = (0.333, 0.500, 0.000) in the calculated cell's axes in the down spin, and is, by the weights at the k-mesh's own edge, 92% Fe d and 6% Br p. Its inverse masses along x, y and z are 0.09, 0.12 and 0.19 per electron mass.
The net moment's size is 10.00 μB for the 48 atoms, with Cl 0.00 to 0.09, Fe 3.88 to 3.89 and Br 0.00 to 0.13 in the atoms' spheres.
The relaxation and the bands in r²SCAN+rVV10 took 114.02 CPU core-hours.
The density of states per eV and atom, smeared by 0.1 eV, against the energy in eV from the valence top. An orbital's share counts only what lies in the atoms' spheres. Energies with no states are left out. Columns: total, Cl p, Sc d, Fe d, Br p, Tl s, Tl p, up, down.
-5.6: 0.01 0.00 0.00 0.01 0.00 0.00 0.00 0.01 0.00
-5.4: 0.22 0.01 0.00 0.12 0.02 0.02 0.00 0.22 0.00
-5.2: 0.66 0.01 0.00 0.38 0.06 0.06 0.00 0.61 0.05
-5.0: 0.50 0.01 0.00 0.16 0.05 0.10 0.00 0.31 0.20
-4.8: 0.59 0.01 0.00 0.06 0.08 0.18 0.00 0.31 0.28
-4.6: 0.89 0.02 0.00 0.05 0.12 0.30 0.00 0.44 0.45
-4.4: 0.86 0.02 0.00 0.04 0.11 0.30 0.00 0.45 0.41
-4.2: 0.55 0.01 0.00 0.02 0.07 0.19 0.00 0.32 0.23
-4.0: 0.28 0.01 0.00 0.01 0.05 0.08 0.00 0.17 0.12
-3.8: 0.20 0.01 0.00 0.00 0.04 0.05 0.00 0.08 0.12
-3.6: 0.15 0.02 0.00 0.00 0.03 0.01 0.00 0.07 0.08
-3.4: 0.33 0.04 0.00 0.00 0.09 0.02 0.00 0.18 0.15
-3.2: 0.64 0.06 0.00 0.01 0.20 0.02 0.01 0.31 0.33
-3.0: 0.91 0.08 0.01 0.02 0.29 0.02 0.01 0.40 0.50
-2.8: 1.02 0.07 0.01 0.03 0.36 0.02 0.01 0.47 0.55
-2.6: 0.93 0.06 0.01 0.04 0.34 0.03 0.01 0.40 0.53
-2.4: 0.91 0.05 0.02 0.03 0.35 0.03 0.01 0.43 0.48
-2.2: 0.94 0.06 0.02 0.02 0.36 0.05 0.01 0.46 0.48
-2.0: 1.04 0.07 0.01 0.01 0.41 0.05 0.01 0.53 0.51
-1.8: 0.99 0.06 0.01 0.01 0.41 0.05 0.01 0.50 0.49
-1.6: 1.16 0.06 0.00 0.01 0.52 0.06 0.01 0.60 0.56
-1.4: 1.37 0.06 0.00 0.01 0.67 0.05 0.01 0.73 0.64
-1.2: 1.42 0.05 0.00 0.01 0.73 0.04 0.01 0.72 0.70
-1.0: 1.36 0.04 0.00 0.01 0.73 0.05 0.01 0.71 0.65
-0.8: 1.20 0.02 0.00 0.02 0.65 0.07 0.01 0.59 0.61
-0.6: 0.96 0.01 0.00 0.02 0.49 0.11 0.01 0.50 0.46
-0.4: 0.82 0.01 0.00 0.02 0.40 0.12 0.01 0.45 0.37
-0.2: 0.73 0.01 0.00 0.01 0.36 0.13 0.00 0.39 0.34
0.0: 0.23 0.00 0.00 0.00 0.11 0.05 0.00 0.12 0.11
0.2: 0.01 0.00 0.00 0.00 0.00 0.00 0.00 0.00 0.00
0.8: 0.03 0.00 0.00 0.03 0.00 0.00 0.00 0.00 0.03
1.0: 0.41 0.00 0.00 0.31 0.03 0.00 0.00 0.00 0.41
1.2: 0.18 0.00 0.00 0.14 0.01 0.00 0.00 0.00 0.18
1.4: 0.03 0.00 0.00 0.02 0.01 0.00 0.00 0.00 0.03
1.6: 0.17 0.00 0.00 0.11 0.03 0.00 0.00 0.00 0.17
1.8: 0.15 0.00 0.00 0.09 0.03 0.00 0.00 0.00 0.15
2.0: 0.07 0.00 0.00 0.04 0.01 0.00 0.00 0.00 0.07
2.8: 0.01 0.00 0.00 0.00 0.00 0.00 0.00 0.00 0.00
3.0: 0.30 0.00 0.17 0.00 0.01 0.00 0.01 0.15 0.14
3.2: 0.81 0.01 0.48 0.00 0.03 0.00 0.02 0.41 0.41
3.4: 0.15 0.00 0.08 0.00 0.01 0.00 0.01 0.08 0.08
3.6: 0.18 0.00 0.01 0.00 0.01 0.00 0.04 0.09 0.08
3.8: 0.34 0.00 0.04 0.00 0.02 0.00 0.07 0.18 0.16
4.0: 0.53 0.00 0.08 0.00 0.03 0.00 0.10 0.28 0.25
4.2: 0.67 0.00 0.09 0.00 0.04 0.00 0.14 0.34 0.33
4.4: 0.74 0.01 0.10 0.00 0.05 0.00 0.15 0.37 0.37
4.6: 0.73 0.01 0.08 0.00 0.05 0.00 0.16 0.36 0.37
4.8: 0.69 0.01 0.05 0.00 0.05 0.00 0.17 0.35 0.34
5.0: 0.88 0.01 0.05 0.00 0.06 0.00 0.23 0.44 0.44
5.2: 0.75 0.01 0.03 0.00 0.06 0.00 0.21 0.38 0.38
5.4: 0.75 0.01 0.03 0.00 0.07 0.00 0.21 0.37 0.37
5.6: 0.76 0.01 0.02 0.00 0.07 0.01 0.22 0.38 0.38
5.8: 0.72 0.01 0.01 0.00 0.07 0.00 0.21 0.35 0.37

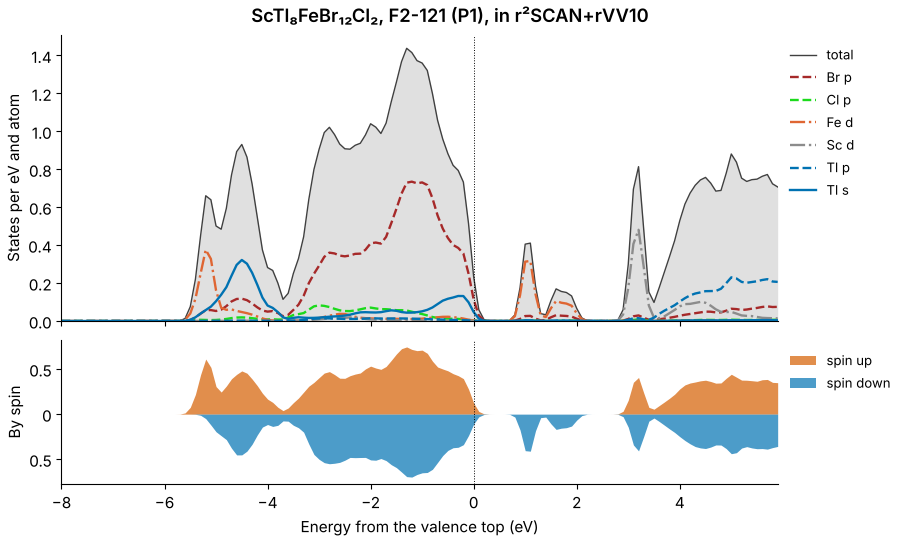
Density of states of F2-121, smeared by 0.1 eV. The gap on the k-mesh is 0.97 eV. The valence top has most weight on Br p, and the conduction bottom on Fe d. No bands along a path were calculated for this cell of 48 atoms.

F2-580, an ordering of polymorph F2, has 48 atoms in the cell that was calculated.
Relaxed:
P1; a 9.279, b 12.029, c 14.384, α 70.7, β 89.9, γ 89.6
Sc 0.497 0.001 0.004
Sc 0.996 0.497 0.501
Tl 0.252 0.753 0.252
Tl 0.256 0.247 0.246
Tl 0.771 0.499 0.248
Tl 0.228 0.492 0.756
Tl 0.896 0.154 0.522
Tl 0.104 0.160 0.025
Tl 0.107 0.846 0.477
Tl 0.896 0.841 0.976
Tl 0.748 0.251 0.748
Tl 0.749 0.750 0.751
Tl 0.270 0.006 0.745
Tl 0.728 0.997 0.253
Tl 0.392 0.651 0.019
Tl 0.603 0.659 0.521
Tl 0.591 0.349 0.978
Tl 0.410 0.346 0.472
Fe 0.004 0.496 0.002
Fe 0.500 0.999 0.496
Br 0.069 0.600 0.122
Br 0.927 0.397 0.882
Br 0.566 0.896 0.877
Br 0.087 0.308 0.647
Br 0.918 0.315 0.143
Br 0.744 0.586 0.995
Br 0.762 0.092 0.993
Br 0.234 0.910 0.010
Br 0.912 0.687 0.355
Br 0.084 0.680 0.861
Br 0.074 0.999 0.251
Br 0.929 0.996 0.748
Br 0.570 0.101 0.618
Br 0.932 0.606 0.625
Br 0.586 0.811 0.148
Br 0.417 0.818 0.638
Br 0.245 0.091 0.489
Br 0.263 0.588 0.493
Br 0.758 0.911 0.505
Br 0.072 0.391 0.376
Br 0.409 0.191 0.857
Br 0.587 0.183 0.356
Br 0.570 0.501 0.749
Br 0.430 0.497 0.244
Cl 0.432 0.102 0.121
Cl 0.243 0.414 0.009
Cl 0.750 0.413 0.510
Cl 0.435 0.906 0.383
Sc has 6 Br/Cl at 2.44–2.71 Å; Tl has 6 to 8 Br/Cl at 3.16–3.80 Å (uncounted ones from 3.58); Fe has 6 Br/Cl at 2.34–2.63 Å.
By those neighbours, no two Sc share an anion; the Tl polyhedra share corners, edges and faces with one another and form a three-dimensional network; no two Fe share an anion. All the bonds between cations and anions together form a three-dimensional network.
Volume 31.56 Å³/atom. Energy +7.3 meV/atom above DFT's lowest, where the learned potential had +4.8 above its own lowest of these.
On the final k-mesh, 3×2×2, the largest force is 0.048 eV/Å.
The gap is 0.97 eV, and direct.
The valence top lies at k = (0.333, 0.500, 0.000) in the calculated cell's axes in the down spin, and is, by the weights at the k-mesh's own edge, 67% Br p and 30% Tl s. Its inverse masses along x, y and z are 0.68, 0.46 and 0.86 per electron mass.
The conduction bottom lies at k = (0.333, 0.500, 0.000) in the calculated cell's axes in the down spin, and is, by the weights at the k-mesh's own edge, 92% Fe d and 6% Br p. Its inverse masses along x, y and z are 0.10, 0.11 and 0.21 per electron mass.
The net moment's size is 10.00 μB for the 48 atoms, with Cl 0.00 to 0.09, Fe 3.89 and Br 0.00 to 0.12 in the atoms' spheres.
The relaxation and the bands in r²SCAN+rVV10 took 154.37 CPU core-hours.

F3-1, one ordering of polymorph F3, has 48 atoms in the cell that was calculated.
Its relaxation, from the learned potential's structure, with the volume in Å³/atom, the pressure in GPa, the largest force in eV/Å and the energy in meV/atom above the last step's:
31.508 +0.41 0.093 +0.81
32.142 +0.03 0.100 +0.87
31.804 -0.06 0.140 +0.21
31.845 -0.04 0.175 +0.36
31.789 +0.02 0.017 0.00
Relaxed:
P-1; a 7.659, b 13.589, c 15.704, α 69.0, β 89.1, γ 89.7
Sc 1b 0.000 0.000 0.500
Sc 1h 0.500 0.500 0.500
Tl 2i 0.438 0.166 0.721
Tl 2i 0.934 0.834 0.776
Tl 2i 0.493 0.819 0.560
Tl 2i 0.421 0.763 0.897
Tl 2i 0.903 0.540 0.697
Tl 2i 0.414 0.452 0.803
Tl 2i 0.918 0.239 0.602
Tl 2i 0.002 0.183 0.946
Fe 1d 0.500 0.000 0.000
Fe 1c 0.000 0.500 0.000
Br 2i 0.625 0.691 0.751
Br 2i 0.277 0.347 0.509
Br 2i 0.132 0.609 0.843
Br 2i 0.789 0.968 0.380
Br 2i 0.781 0.647 0.990
Br 2i 0.760 0.000 0.104
Br 2i 0.272 0.996 0.390
Br 2i 0.123 0.308 0.749
Br 2i 0.544 0.195 0.910
Br 2i 0.295 0.038 0.114
Br 2i 0.212 0.584 0.075
Br 2i 0.720 0.412 0.417
Cl 2i 0.373 0.609 0.351
Cl 2i 0.028 0.810 0.585
Sc has 6 Br/Cl at 2.46–2.69 Å; Tl has 6 to 8 Br/Cl at 3.07–3.69 Å (uncounted ones from 3.57); Fe has 6 Br at 2.52–2.60 Å.
By those neighbours, no two Sc share an anion; the Tl polyhedra share corners, edges and faces with one another and form a three-dimensional network; no two Fe share an anion. All the bonds between cations and anions together form a three-dimensional network.

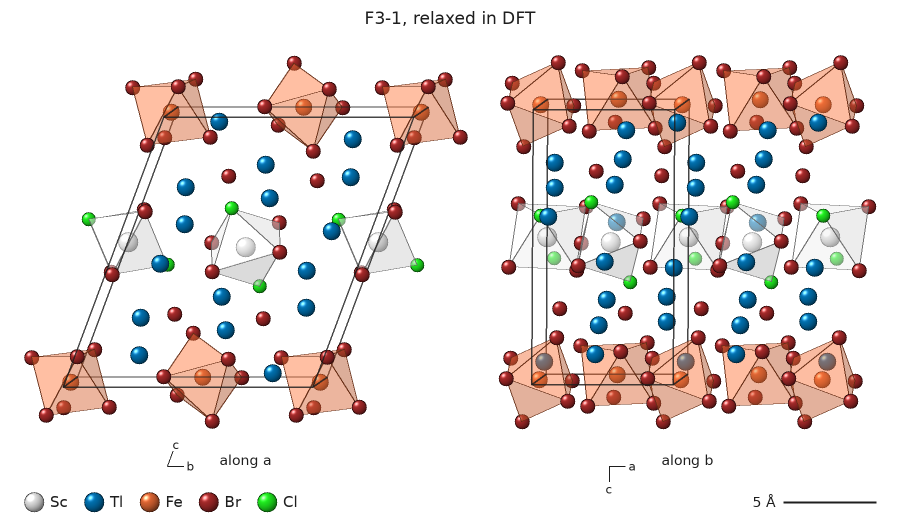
F3-1, relaxed in DFT, seen along a (left) and along b (right), with its conventional cell outlined. Polyhedra are drawn round Sc and Fe, and the bonds of Tl are left out.

Volume 31.79 Å³/atom. Energy +5.8 meV/atom above DFT's lowest, where the learned potential had +3.2 above its own lowest of these.
On the final k-mesh, 3×2×2, the largest force is 0.017 eV/Å.
The gap is 0.97 eV, and direct.
The valence top lies at k = (0.000, 0.000, 0.000) in the calculated cell's axes in the down spin, and is, by the weights at the k-mesh's own edge, 62% Br p, 32% Tl s and 4% Cl p. Its inverse masses along x, y and z are 0.94, 1.57 and 0.81 per electron mass.
The conduction bottom lies at k = (0.000, 0.000, 0.000) in the calculated cell's axes in the down spin, and is, by the weights at the k-mesh's own edge, 93% Fe d and 5% Br p. Its inverse masses along x, y and z are 0.37, 0.30 and 0.02 per electron mass.
The net moment's size is 10.00 μB for the 48 atoms, with Fe 3.88 and Br 0.00 to 0.12 in the atoms' spheres.
The relaxation and the bands in r²SCAN+rVV10 took 151.23 CPU core-hours.
The density of states per eV and atom, smeared by 0.1 eV, against the energy in eV from the valence top. An orbital's share counts only what lies in the atoms' spheres. Energies with no states are left out. Columns: total, Cl p, Sc d, Fe d, Br p, Tl s, Tl p, up, down.
-5.6: 0.01 0.00 0.00 0.00 0.00 0.00 0.00 0.01 0.00
-5.4: 0.17 0.00 0.00 0.08 0.02 0.02 0.00 0.17 0.00
-5.2: 0.62 0.00 0.00 0.33 0.06 0.06 0.00 0.55 0.07
-5.0: 0.69 0.01 0.00 0.25 0.07 0.13 0.00 0.47 0.22
-4.8: 0.75 0.01 0.00 0.06 0.10 0.24 0.00 0.37 0.38
-4.6: 0.80 0.01 0.00 0.06 0.10 0.27 0.00 0.42 0.38
-4.4: 0.79 0.01 0.00 0.04 0.10 0.29 0.00 0.42 0.37
-4.2: 0.47 0.01 0.00 0.01 0.07 0.17 0.00 0.27 0.20
-4.0: 0.24 0.00 0.00 0.00 0.05 0.07 0.00 0.13 0.11
-3.8: 0.19 0.01 0.00 0.00 0.05 0.04 0.00 0.08 0.11
-3.6: 0.25 0.04 0.00 0.00 0.04 0.02 0.00 0.11 0.13
-3.4: 0.26 0.04 0.00 0.00 0.06 0.02 0.00 0.15 0.11
-3.2: 0.67 0.06 0.00 0.01 0.23 0.01 0.01 0.35 0.33
-3.0: 1.10 0.10 0.01 0.01 0.36 0.02 0.02 0.50 0.59
-2.8: 1.04 0.09 0.01 0.02 0.35 0.02 0.01 0.47 0.57
-2.6: 1.00 0.07 0.02 0.04 0.36 0.03 0.01 0.41 0.59
-2.4: 0.94 0.05 0.02 0.04 0.36 0.03 0.01 0.41 0.53
-2.2: 0.86 0.05 0.02 0.02 0.35 0.03 0.01 0.43 0.43
-2.0: 0.92 0.05 0.01 0.01 0.38 0.03 0.01 0.48 0.44
-1.8: 1.00 0.06 0.00 0.01 0.43 0.03 0.02 0.53 0.47
-1.6: 1.28 0.07 0.00 0.01 0.59 0.04 0.02 0.67 0.61
-1.4: 1.35 0.06 0.00 0.01 0.66 0.04 0.02 0.68 0.67
-1.2: 1.44 0.05 0.00 0.01 0.75 0.05 0.01 0.75 0.69
-1.0: 1.45 0.03 0.00 0.01 0.79 0.07 0.01 0.74 0.71
-0.8: 1.15 0.01 0.00 0.02 0.61 0.09 0.01 0.56 0.58
-0.6: 0.89 0.01 0.00 0.02 0.44 0.12 0.01 0.46 0.42
-0.4: 0.84 0.01 0.00 0.02 0.40 0.15 0.01 0.45 0.40
-0.2: 0.62 0.01 0.00 0.01 0.29 0.12 0.00 0.35 0.26
0.0: 0.09 0.00 0.00 0.00 0.04 0.02 0.00 0.05 0.04
0.8: 0.03 0.00 0.00 0.02 0.00 0.00 0.00 0.00 0.03
1.0: 0.39 0.00 0.00 0.30 0.03 0.00 0.00 0.00 0.39
1.2: 0.21 0.00 0.00 0.16 0.01 0.00 0.00 0.00 0.21
1.4: 0.01 0.00 0.00 0.01 0.00 0.00 0.00 0.00 0.01
1.6: 0.17 0.00 0.00 0.10 0.03 0.00 0.00 0.00 0.17
1.8: 0.19 0.00 0.00 0.11 0.04 0.00 0.00 0.00 0.19
2.0: 0.05 0.00 0.00 0.03 0.01 0.00 0.00 0.00 0.05
2.8: 0.01 0.00 0.00 0.00 0.00 0.00 0.00 0.00 0.00
3.0: 0.28 0.00 0.16 0.00 0.01 0.00 0.01 0.14 0.14
3.2: 0.83 0.01 0.49 0.00 0.02 0.00 0.02 0.42 0.42
3.4: 0.17 0.00 0.08 0.00 0.01 0.00 0.01 0.09 0.09
3.6: 0.25 0.00 0.02 0.00 0.01 0.00 0.05 0.13 0.11
3.8: 0.45 0.00 0.04 0.00 0.03 0.01 0.09 0.23 0.22
4.0: 0.55 0.00 0.06 0.00 0.03 0.01 0.11 0.28 0.27
4.2: 0.59 0.00 0.07 0.00 0.04 0.00 0.12 0.30 0.29
4.4: 0.66 0.00 0.10 0.00 0.04 0.00 0.13 0.33 0.33
4.6: 0.70 0.01 0.10 0.00 0.05 0.00 0.14 0.36 0.34
4.8: 0.73 0.01 0.07 0.00 0.05 0.00 0.17 0.37 0.36
5.0: 0.77 0.01 0.05 0.00 0.06 0.00 0.19 0.39 0.39
5.2: 0.75 0.01 0.03 0.00 0.06 0.00 0.20 0.38 0.38
5.4: 0.77 0.01 0.02 0.00 0.06 0.00 0.21 0.38 0.39
5.6: 0.69 0.01 0.01 0.00 0.06 0.00 0.20 0.35 0.34
5.8: 0.79 0.01 0.01 0.00 0.08 0.00 0.23 0.40 0.39

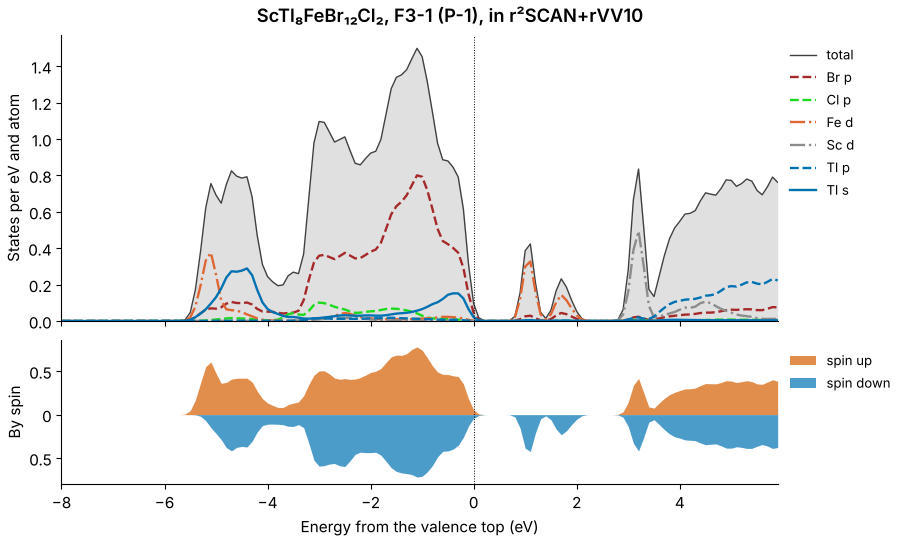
Density of states of F3-1, smeared by 0.1 eV. The gap on the k-mesh is 0.97 eV. The valence top has most weight on Br p, and the conduction bottom on Fe d. No bands along a path were calculated for this cell of 48 atoms.

F3-166, an ordering of polymorph F3, has 48 atoms in the cell that was calculated.
Relaxed:
P1; a 7.649, b 13.634, c 15.707, α 111.1, β 90.6, γ 90.0
Sc 0.490 0.497 0.499
Sc 0.002 0.500 0.000
Tl 0.566 0.832 0.719
Tl 0.067 0.161 0.776
Tl 0.436 0.165 0.280
Tl 0.936 0.840 0.227
Tl 0.489 0.185 0.554
Tl 0.580 0.234 0.895
Tl 0.497 0.819 0.441
Tl 0.424 0.765 0.105
Tl 0.099 0.458 0.694
Tl 0.589 0.546 0.800
Tl 0.899 0.538 0.304
Tl 0.413 0.454 0.200
Tl 0.080 0.763 0.600
Tl 0.001 0.819 0.943
Tl 0.923 0.240 0.400
Tl 0.003 0.180 0.056
Fe 0.999 0.997 0.499
Fe 0.502 0.999 0.000
Br 0.967 0.191 0.588
Br 0.375 0.307 0.751
Br 0.630 0.692 0.249
Br 0.719 0.651 0.508
Br 0.866 0.386 0.838
Br 0.137 0.614 0.163
Br 0.202 0.035 0.384
Br 0.227 0.349 0.992
Br 0.797 0.963 0.615
Br 0.777 0.652 0.009
Br 0.241 0.997 0.105
Br 0.733 0.004 0.396
Br 0.763 0.002 0.895
Br 0.266 0.997 0.604
Br 0.879 0.692 0.747
Br 0.125 0.307 0.253
Br 0.462 0.806 0.910
Br 0.543 0.192 0.091
Br 0.709 0.963 0.114
Br 0.295 0.036 0.887
Br 0.782 0.411 0.078
Br 0.276 0.589 0.417
Br 0.220 0.588 0.921
Br 0.713 0.413 0.582
Cl 0.622 0.389 0.351
Cl 0.030 0.817 0.417
Cl 0.370 0.610 0.649
Cl 0.278 0.356 0.491
Sc has 6 Br/Cl at 2.48–2.69 Å; Tl has 6 to 8 Br/Cl at 3.07–3.72 Å (uncounted ones from 3.58); Fe has 6 Br/Cl at 2.34–2.61 Å.
By those neighbours, no two Sc share an anion; the Tl polyhedra share corners, edges and faces with one another and form a three-dimensional network; no two Fe share an anion. All the bonds between cations and anions together form a three-dimensional network.
Volume 31.84 Å³/atom. Energy +7.3 meV/atom above DFT's lowest, where the learned potential had +4.8 above its own lowest of these.
On the final k-mesh, 3×2×2, the largest force is 0.017 eV/Å.
The gap is 0.97 eV, and direct.
The valence top lies at k = (0.000, 0.000, 0.000) in the calculated cell's axes in the down spin, and is, by the weights at the k-mesh's own edge, 62% Br p, 32% Tl s and 4% Cl p. Its inverse masses along x, y and z are 0.83, 1.66 and 0.87 per electron mass.
The conduction bottom lies at k = (0.000, 0.000, 0.000) in the calculated cell's axes in the down spin, and is, by the weights at the k-mesh's own edge, 90% Fe d and 7% Br p. Its inverse masses along x, y and z are 0.25, 0.09 and 0.09 per electron mass.
The net moment's size is 10.00 μB for the 48 atoms, with Cl 0.00 to 0.09, Br 0.00 to 0.12 and Fe 3.88 to 3.90 in the atoms' spheres.
The relaxation and the bands in r²SCAN+rVV10 took 7563 s on 60 CPU cores (Intel(R) Xeon(R) Processor).

F3-642, an ordering of polymorph F3, has 48 atoms in the cell that was calculated.
Relaxed:
P1; a 7.657, b 13.612, c 15.769, α 111.3, β 90.2, γ 90.1
Sc 0.510 0.498 0.501
Sc 0.999 0.497 0.997
Tl 0.567 0.158 0.275
Tl 0.068 0.842 0.228
Tl 0.432 0.837 0.722
Tl 0.929 0.162 0.775
Tl 0.508 0.824 0.446
Tl 0.577 0.766 0.104
Tl 0.519 0.182 0.552
Tl 0.411 0.235 0.896
Tl 0.094 0.548 0.305
Tl 0.591 0.457 0.198
Tl 0.912 0.452 0.698
Tl 0.401 0.539 0.803
Tl 0.067 0.238 0.400
Tl 0.996 0.182 0.058
Tl 0.928 0.768 0.602
Tl 0.998 0.815 0.941
Fe 0.999 0.997 0.502
Fe 0.496 0.999 0.999
Br 0.641 0.615 0.662
Br 0.030 0.194 0.589
Br 0.366 0.383 0.342
Br 0.376 0.697 0.252
Br 0.618 0.305 0.752
Br 0.864 0.616 0.159
Br 0.213 0.969 0.616
Br 0.223 0.650 0.008
Br 0.794 0.030 0.384
Br 0.771 0.347 0.990
Br 0.230 0.001 0.896
Br 0.763 0.997 0.102
Br 0.263 0.007 0.399
Br 0.871 0.309 0.253
Br 0.126 0.691 0.747
Br 0.460 0.192 0.089
Br 0.534 0.806 0.910
Br 0.698 0.037 0.884
Br 0.284 0.652 0.510
Br 0.293 0.963 0.114
Br 0.780 0.585 0.917
Br 0.288 0.410 0.580
Br 0.215 0.413 0.081
Br 0.724 0.591 0.421
Cl 0.976 0.816 0.418
Cl 0.720 0.356 0.492
Cl 0.123 0.387 0.848
Cl 0.757 0.996 0.597
Sc has 6 Br/Cl at 2.47–2.69 Å; Tl has 6 to 8 Br/Cl at 3.07–3.70 Å (uncounted ones from 3.61); Fe has 6 Br/Cl at 2.34–2.63 Å.
By those neighbours, no two Sc share an anion; the Tl polyhedra share corners, edges and faces with one another and form a three-dimensional network; no two Fe share an anion. All the bonds between cations and anions together form a three-dimensional network.
Volume 31.91 Å³/atom. Energy +9.5 meV/atom above DFT's lowest, where the learned potential had +7.0 above its own lowest of these.
On the final k-mesh, 3×2×2, the largest force is 0.015 eV/Å.
The gap is 0.93 eV, and direct to within 0.005 eV.
The valence top lies at k = (0.000, 0.000, 0.000) in the calculated cell's axes in the down spin, and is, by the weights at the k-mesh's own edge, 63% Br p, 32% Tl s and 3% Cl p. Its inverse masses along x, y and z are 0.97, 1.68 and 0.89 per electron mass.
The conduction bottom lies at k = (0.000, 0.500, 0.000) in the calculated cell's axes in the down spin, and is, by the weights at the k-mesh's own edge, 92% Fe d and 5% Br p. Its inverse masses along x, y and z are 0.24, 0.12 and 0.17 per electron mass.
The net moment's size is 10.00 μB for the 48 atoms, with Cl 0.00 to 0.09, Fe 3.88 to 3.92 and Br 0.00 to 0.12 in the atoms' spheres.
The relaxation and the bands in r²SCAN+rVV10 took 80.4 CPU core-hours.

F3-929, an ordering of polymorph F3, has 48 atoms in the cell that was calculated.
Relaxed:
P1; a 7.594, b 13.683, c 15.774, α 68.5, β 90.0, γ 89.7
Sc 0.999 0.999 0.500
Sc 0.504 0.007 0.998
Tl 0.433 0.829 0.279
Tl 0.936 0.166 0.222
Tl 0.569 0.164 0.727
Tl 0.072 0.832 0.779
Tl 0.501 0.189 0.445
Tl 0.422 0.242 0.101
Tl 0.496 0.811 0.554
Tl 0.585 0.765 0.893
Tl 0.904 0.461 0.302
Tl 0.417 0.546 0.197
Tl 0.089 0.541 0.696
Tl 0.579 0.451 0.810
Tl 0.911 0.760 0.395
Tl 0.001 0.817 0.049
Tl 0.079 0.237 0.605
Tl 0.006 0.186 0.944
Fe 0.501 0.502 0.496
Fe 0.010 0.498 0.998
Br 0.370 0.389 0.653
Br 0.040 0.201 0.409
Br 0.958 0.797 0.593
Br 0.621 0.310 0.248
Br 0.381 0.688 0.752
Br 0.274 0.646 0.488
Br 0.136 0.392 0.155
Br 0.871 0.607 0.844
Br 0.794 0.035 0.622
Br 0.787 0.350 0.011
Br 0.203 0.962 0.380
Br 0.230 0.645 0.988
Br 0.275 0.999 0.606
Br 0.229 0.001 0.108
Br 0.723 0.000 0.394
Br 0.114 0.693 0.247
Br 0.875 0.310 0.751
Br 0.544 0.802 0.089
Br 0.291 0.972 0.878
Br 0.723 0.354 0.509
Br 0.709 0.037 0.121
Br 0.709 0.582 0.577
Br 0.793 0.584 0.072
Br 0.287 0.418 0.421
Cl 0.623 0.606 0.353
Cl 0.760 0.006 0.900
Cl 0.459 0.197 0.913
Cl 0.207 0.417 0.928
Sc has 6 Br/Cl at 2.46–2.70 Å; Tl has 5 to 8 Br/Cl at 3.07–3.69 Å (uncounted ones from 3.44); Fe has 6 Br/Cl at 2.36–2.59 Å.
By those neighbours, no two Sc share an anion; the Tl polyhedra share corners, edges and faces with one another and form a three-dimensional network; no two Fe share an anion. All the bonds between cations and anions together form a three-dimensional network.
Volume 31.78 Å³/atom. Energy +10.6 meV/atom above DFT's lowest, where the learned potential had +8.2 above its own lowest of these.
On the final k-mesh, 3×2×2, the largest force is 0.040 eV/Å.
The gap is 0.97 eV, and direct.
The valence top lies at k = (0.000, 0.000, 0.000) in the calculated cell's axes in the down spin, and is, by the weights at the k-mesh's own edge, 62% Br p, 32% Tl s and 4% Cl p. Its inverse masses along x, y and z are 1.09, 1.30 and 1.18 per electron mass.
The conduction bottom lies at k = (0.000, 0.000, 0.000) in the calculated cell's axes in the down spin, and is, by the weights at the k-mesh's own edge, 92% Fe d and 6% Br p. Its inverse masses along x, y and z are 0.19, 0.09 and 0.46 per electron mass.
The net moment's size is 10.00 μB for the 48 atoms, with Br 0.00 to 0.12, Cl 0.00 to 0.08 and Fe 3.89 in the atoms' spheres.
The relaxation and the bands in r²SCAN+rVV10 took 7960 s on 60 CPU cores (Intel(R) Xeon(R) Processor).

F4-1, one ordering of polymorph F4, has 48 atoms in the cell that was calculated.
Relaxed:
P1; a 9.799, b 11.351, c 16.055, α 75.7, β 73.9, γ 68.8
Sc 0.441 0.428 0.808
Sc 0.987 0.165 0.196
Tl 0.380 0.845 0.174
Tl 0.459 0.033 0.286
Tl 0.496 0.423 0.549
Tl 0.108 0.844 0.778
Tl 0.117 0.594 0.351
Tl 0.276 0.810 0.947
Tl 0.772 0.641 0.953
Tl 0.608 0.713 0.621
Tl 0.042 0.527 0.107
Tl 0.992 0.201 0.469
Tl 0.652 0.058 0.758
Tl 0.763 0.070 0.038
Tl 0.358 0.145 0.563
Tl 0.504 0.356 0.149
Tl 0.229 0.161 0.943
Tl 0.927 0.400 0.796
Fe 0.714 0.571 0.307
Fe 0.998 0.742 0.581
Br 0.344 0.285 0.740
Br 0.481 0.921 0.469
Br 0.707 0.362 0.695
Br 0.449 0.645 0.371
Br 0.405 0.932 0.734
Br 0.790 0.517 0.451
Br 0.541 0.564 0.874
Br 0.301 0.304 0.347
Br 0.167 0.498 0.904
Br 0.807 0.747 0.253
Br 0.655 0.574 0.164
Br 0.522 0.903 0.972
Br 0.115 0.521 0.572
Br 0.688 0.132 0.547
Br 0.871 0.823 0.468
Br 0.729 0.139 0.272
Br 0.975 0.113 0.856
Br 0.109 0.017 0.328
Br 0.134 0.880 0.567
Br 0.272 0.636 0.139
Br 0.848 0.744 0.727
Br 0.247 0.216 0.128
Br 0.886 0.313 0.052
Br 0.927 0.802 0.994
Cl 0.346 0.607 0.694
Cl 0.069 0.986 0.116
Cl 0.527 0.241 0.916
Cl 0.900 0.360 0.284
Sc has 6 Br/Cl at 2.43–2.71 Å; Tl has 4 to 8 Br/Cl at 2.93–3.86 Å (uncounted ones from 3.49); Fe has 4 or 5 Br/Cl at 2.30–2.50 Å.
By those neighbours, no two Sc share an anion; the Tl polyhedra share corners, edges and faces with one another and form a three-dimensional network; no two Fe share an anion. All the bonds between cations and anions together form a three-dimensional network.
Volume 32.86 Å³/atom. Energy +48.3 meV/atom above DFT's lowest, where the learned potential had +48.6 above its own lowest of these.
On the final k-mesh, 3×3×2, the largest force is 0.028 eV/Å.
The gap is 0.94 eV, and the smallest direct one 1.01 eV.
The valence top lies at k = (0.000, 0.333, 0.500) in the calculated cell's axes in the up spin, and is, by the weights at the k-mesh's own edge, 70% Br p, 22% Tl s and 3% Fe d. Its inverse masses along x, y and z are 0.59, 0.27 and 0.19 per electron mass.
The conduction bottom lies at k = (0.000, 0.000, 0.000) in the calculated cell's axes in the down spin, and is, by the weights at the k-mesh's own edge, 88% Fe d and 10% Br p. Its inverse masses along x, y and z are 0.02, 0.08 and 0.03 per electron mass.
The net moment's size is 10.00 μB for the 48 atoms, with Cl 0.00 to 0.05, Fe 3.78 to 3.84 and Br 0.00 to 0.23 in the atoms' spheres.
The relaxation and the bands in r²SCAN+rVV10 took 154.5 CPU core-hours.

F4-2, one ordering of polymorph F4, has 24 atoms in the cell that was calculated.
Relaxed:
P1; a 7.268, b 7.287, c 15.190, α 89.8, β 89.1, γ 75.2
Sc 0.309 0.158 0.753
Tl 0.267 0.991 0.084
Tl 0.500 0.551 0.365
Tl 0.368 0.616 0.602
Tl 0.927 0.856 0.858
Tl 0.198 0.081 0.435
Tl 0.028 0.453 0.144
Tl 0.670 0.517 0.966
Tl 0.798 0.741 0.604
Fe 0.749 0.011 0.249
Br 0.488 0.159 0.600
Br 0.094 0.509 0.467
Br 0.049 0.022 0.663
Br 0.089 0.802 0.250
Br 0.487 0.800 0.788
Br 0.688 0.914 0.403
Br 0.106 0.190 0.899
Br 0.399 0.228 0.255
Br 0.593 0.257 0.824
Br 0.622 0.732 0.189
Br 0.779 0.107 0.088
Br 0.244 0.622 0.996
Cl 0.121 0.492 0.727
Cl 0.862 0.263 0.303
Sc has 6 Br/Cl at 2.50–2.73 Å; Tl has 5 or 6 Br/Cl at 2.88–3.57 Å; Fe has 6 Br/Cl at 2.35–2.63 Å.
By those neighbours, no two Sc share an anion; the Tl polyhedra share corners, edges and faces with one another and form a three-dimensional network; no two Fe share an anion. All the bonds between cations and anions together form a three-dimensional network.
Volume 32.40 Å³/atom. Energy +55.8 meV/atom above DFT's lowest, where the learned potential had +161.5 above its own lowest of these.
On the final k-mesh, 4×4×2, the largest force is 0.035 eV/Å.
The gap is 0.99 eV, and the smallest direct one 1.06 eV.
The valence top lies at U_2 in the down spin, and is, by the weights at the k-mesh's own edge, 60% Br p, 34% Tl s and 4% Cl p. Its inverse masses along x, y and z are 1.22, 0.70 and 0.94 per electron mass.
The conduction bottom lies at Γ in the down spin, and is, by the weights at the k-mesh's own edge, 93% Fe d and 4% Br p. Its inverse masses along x, y and z are 0.44, 0.35 and 0.03 per electron mass.
The net moment's size is 5.00 μB for the 24 atoms, with Cl 0.00 to 0.08, Fe 3.89 and Br 0.00 to 0.13 in the atoms' spheres.
The relaxation and the bands in r²SCAN+rVV10 took 6334 s on 60 CPU cores (Intel(R) Xeon(R) Processor), not counting earlier runs of it.

S1024, an ordered state, has 24 atoms in the cell that was calculated.
Relaxed:
P1; a 7.408, b 9.153, c 11.846, α 107.1, β 91.6, γ 90.8
Sc 0.749 0.242 0.256
Tl 0.705 0.879 0.393
Tl 0.284 0.110 0.607
Tl 0.736 0.552 0.062
Tl 0.272 0.441 0.938
Tl 0.757 0.019 0.881
Tl 0.252 0.500 0.376
Tl 0.750 0.506 0.631
Tl 0.249 0.979 0.119
Fe 0.244 0.762 0.747
Br 0.796 0.945 0.150
Br 0.643 0.305 0.799
Br 0.269 0.480 0.650
Br 0.472 0.176 0.374
Br 0.017 0.306 0.132
Br 0.480 0.744 0.902
Br 0.964 0.209 0.430
Br 0.507 0.817 0.624
Br 0.025 0.790 0.586
Br 0.367 0.693 0.204
Br 0.996 0.701 0.873
Br 0.214 0.047 0.853
Cl 0.532 0.255 0.099
Cl 0.723 0.516 0.354
Sc has 6 Br/Cl at 2.44–2.68 Å; Tl has 7 or 8 Br/Cl at 3.16–3.70 Å (uncounted ones from 3.79); Fe has 6 Br at 2.51–2.59 Å.
By those neighbours, no two Sc share an anion; the Tl polyhedra share corners, edges and faces with one another and form a three-dimensional network; no two Fe share an anion. All the bonds between cations and anions together form a three-dimensional network.
Volume 31.97 Å³/atom. Energy +10.3 meV/atom above DFT's lowest, where the learned potential had +7.9 above its own lowest of these.
On the final k-mesh, 3×3×2, the largest force is 0.038 eV/Å.
The gap is 1.08 eV, and the smallest direct one 1.14 eV.
The valence top lies at X in the up spin, and is, by the weights at the k-mesh's own edge, 66% Br p and 30% Tl s. Its inverse masses along x, y and z are 0.04, 1.77 and 0.57 per electron mass.
The conduction bottom lies at Γ in the down spin, and is, by the weights at the k-mesh's own edge, 92% Fe d and 6% Br p. Its inverse masses along x, y and z are 0.35, 0.15 and 0.01 per electron mass.
The net moment's size is 5.00 μB for the 24 atoms, with Fe 3.88 and Br 0.00 to 0.12 in the atoms' spheres.
The relaxation and the bands in r²SCAN+rVV10 took 3063 s on 60 CPU cores (AMD EPYC).

S1031, an ordered state, has 48 atoms in the cell that was calculated.
Relaxed:
P1; a 11.996, b 12.042, c 12.058, α 72.8, β 65.4, γ 70.4
Sc 0.293 0.410 0.430
Sc 0.795 0.911 0.934
Tl 0.830 0.128 0.166
Tl 0.670 0.370 0.336
Tl 0.108 0.161 0.424
Tl 0.390 0.345 0.071
Tl 0.151 0.703 0.201
Tl 0.599 0.915 0.353
Tl 0.343 0.798 0.306
Tl 0.905 0.579 0.149
Tl 0.330 0.625 0.667
Tl 0.173 0.870 0.836
Tl 0.610 0.658 0.925
Tl 0.890 0.843 0.574
Tl 0.654 0.208 0.694
Tl 0.101 0.415 0.852
Tl 0.846 0.304 0.800
Tl 0.407 0.080 0.645
Fe 0.212 0.089 0.069
Fe 0.714 0.591 0.571
Br 0.669 0.120 0.006
Br 0.350 0.070 0.183
Br 0.200 0.580 0.982
Br 0.079 0.124 0.933
Br 0.442 0.529 0.227
Br 0.063 0.979 0.268
Br 0.146 0.283 0.617
Br 0.836 0.393 0.496
Br 0.447 0.214 0.346
Br 0.067 0.284 0.145
Br 0.355 0.211 0.881
Br 0.298 0.922 0.523
Br 0.163 0.616 0.508
Br 0.703 0.081 0.479
Br 0.579 0.622 0.435
Br 0.943 0.029 0.728
Br 0.563 0.479 0.767
Br 0.647 0.784 0.119
Br 0.330 0.889 0.998
Br 0.944 0.713 0.847
Br 0.565 0.784 0.645
Br 0.649 0.935 0.813
Br 0.855 0.712 0.384
Br 0.801 0.424 0.021
Cl 0.162 0.430 0.312
Cl 0.421 0.376 0.563
Cl 0.838 0.574 0.682
Cl 0.923 0.875 0.065
Sc has 6 Br/Cl at 2.44–2.69 Å; Tl has 6 to 8 Br/Cl at 3.10–3.96 Å (uncounted ones from 3.79); Fe has 6 Br/Cl at 2.32–2.62 Å.
By those neighbours, no two Sc share an anion; the Tl polyhedra share corners, edges and faces with one another and form a three-dimensional network; no two Fe share an anion. All the bonds between cations and anions together form a three-dimensional network.
Volume 30.56 Å³/atom. Energy +6.9 meV/atom above DFT's lowest, where the learned potential had +7.9 above its own lowest of these.
On the final k-mesh, 2×2×2, the largest force is 0.072 eV/Å.
The gap is 1.14 eV, and the smallest direct one 1.17 eV.
The valence top lies at k = (0.500, 0.500, 0.000) in the calculated cell's axes in the down spin, and is, by the weights at the k-mesh's own edge, 69% Br p and 25% Tl s. Its inverse masses along x, y and z are 0.43, 1.16 and -0.05 per electron mass.
The conduction bottom lies at k = (0.500, 0.000, 0.500) in the calculated cell's axes in the down spin, and is, by the weights at the k-mesh's own edge, 91% Fe d and 7% Br p. Its inverse masses along x, y and z are 0.09, 0.13 and 0.10 per electron mass.
The net moment's size is 10.00 μB for the 48 atoms, with Cl 0.00 to 0.09, Fe 3.88 to 3.90 and Br 0.00 to 0.14 in the atoms' spheres.
The relaxation and the bands in r²SCAN+rVV10 took 7615 s on 60 CPU cores (Intel(R) Xeon(R) Processor).

S1120, an ordered state of polymorph S703, has 48 atoms in the cell that was calculated.
Relaxed:
P1; a 11.744, b 11.786, c 11.902, α 76.3, β 79.9, γ 76.5
Sc 0.237 0.483 0.282
Sc 0.236 0.991 0.774
Tl 0.373 0.212 0.914
Tl 0.604 0.779 0.081
Tl 0.051 0.350 0.095
Tl 0.918 0.649 0.908
Tl 0.865 0.614 0.361
Tl 0.346 0.624 0.905
Tl 0.625 0.368 0.099
Tl 0.099 0.377 0.646
Tl 0.377 0.708 0.417
Tl 0.600 0.261 0.595
Tl 0.054 0.848 0.597
Tl 0.921 0.146 0.416
Tl 0.865 0.110 0.868
Tl 0.344 0.117 0.415
Tl 0.623 0.868 0.597
Tl 0.104 0.884 0.142
Fe 0.728 0.504 0.726
Fe 0.728 0.006 0.228
Br 0.126 0.153 0.900
Br 0.789 0.521 0.161
Br 0.628 0.662 0.846
Br 0.412 0.600 0.182
Br 0.854 0.394 0.886
Br 0.110 0.606 0.114
Br 0.359 0.894 0.953
Br 0.564 0.387 0.821
Br 0.612 0.099 0.058
Br 0.337 0.319 0.156
Br 0.178 0.477 0.841
Br 0.884 0.631 0.641
Br 0.842 0.853 0.106
Br 0.129 0.652 0.399
Br 0.789 0.010 0.672
Br 0.624 0.159 0.352
Br 0.854 0.894 0.387
Br 0.357 0.389 0.461
Br 0.567 0.883 0.319
Br 0.614 0.598 0.556
Br 0.339 0.827 0.649
Br 0.175 0.980 0.345
Br 0.881 0.138 0.147
Br 0.837 0.344 0.609
Cl 0.087 0.866 0.859
Cl 0.397 0.103 0.685
Cl 0.084 0.364 0.364
Cl 0.113 0.101 0.620
Sc has 6 Br/Cl at 2.46–2.69 Å; Tl has 6 to 9 Br/Cl at 3.16–3.77 Å (uncounted ones from 3.67); Fe has 6 Br at 2.51–2.58 Å.
By those neighbours, no two Sc share an anion; the Tl polyhedra share corners, edges and faces with one another and form a three-dimensional network; no two Fe share an anion. All the bonds between cations and anions together form a three-dimensional network.
Volume 32.15 Å³/atom. Energy +10.7 meV/atom above DFT's lowest, where the learned potential had +8.6 above its own lowest of these.
On the final k-mesh, 2×2×2, the largest force is 0.041 eV/Å.
The gap is 1.10 eV, and the smallest direct one 1.13 eV.
The valence top lies at k = (0.000, 0.500, 0.000) in the calculated cell's axes in the up spin, and is, by the weights at the k-mesh's own edge, 62% Br p and 32% Tl s. Its inverse masses along x, y and z are 0.49, 0.39 and 0.79 per electron mass.
The conduction bottom lies at k = (0.000, 0.000, 0.000) in the calculated cell's axes in the down spin, and is, by the weights at the k-mesh's own edge, 91% Fe d and 7% Br p. Its inverse masses along x, y and z are 0.09, -0.01 and 0.05 per electron mass.
The net moment's size is 10.00 μB for the 48 atoms, with Fe 3.88 and Br 0.00 to 0.12 in the atoms' spheres.
The relaxation and the bands in r²SCAN+rVV10 took 6355 s on 60 CPU cores (Intel(R) Xeon(R) Processor).

S1217, an ordered state, has 24 atoms in the cell that was calculated.
Relaxed:
P1; a 7.363, b 9.203, c 11.872, α 107.2, β 90.1, γ 90.1
Sc 0.736 0.741 0.759
Tl 0.681 0.108 0.628
Tl 0.187 0.881 0.401
Tl 0.734 0.435 0.950
Tl 0.243 0.554 0.077
Tl 0.757 0.981 0.141
Tl 0.240 0.483 0.634
Tl 0.744 0.482 0.378
Tl 0.253 0.008 0.896
Fe 0.257 0.234 0.265
Br 0.788 0.037 0.868
Br 0.857 0.689 0.215
Br 0.280 0.518 0.363
Br 0.454 0.811 0.643
Br 0.021 0.680 0.876
Br 0.504 0.271 0.124
Br 0.944 0.775 0.588
Br 0.489 0.177 0.403
Br 0.005 0.203 0.408
Br 0.354 0.292 0.808
Br 0.018 0.276 0.125
Br 0.251 0.948 0.157
Cl 0.536 0.724 0.921
Cl 0.707 0.470 0.658
Sc has 6 Br/Cl at 2.44–2.67 Å; Tl has 6 to 9 Br/Cl at 3.14–3.78 Å (uncounted ones from 3.83); Fe has 6 Br at 2.52–2.59 Å.
By those neighbours, no two Sc share an anion; the Tl polyhedra share corners, edges and faces with one another and form a three-dimensional network; no two Fe share an anion. All the bonds between cations and anions together form a three-dimensional network.
Volume 32.02 Å³/atom. Energy +11.5 meV/atom above DFT's lowest, where the learned potential had +9.2 above its own lowest of these.
On the final k-mesh, 3×3×2, the largest force is 0.027 eV/Å.
The gap is 1.06 eV, and the smallest direct one 1.11 eV.
The valence top lies at Z in the up spin, and is, by the weights at the k-mesh's own edge, 66% Br p and 29% Tl s. Its inverse masses along x, y and z are 0.40, 1.67 and 0.53 per electron mass.
The conduction bottom lies at Γ in the down spin, and is, by the weights at the k-mesh's own edge, 92% Fe d and 6% Br p. Its inverse masses along x, y and z are 0.41, 0.10 and 0.01 per electron mass.
The net moment's size is 5.00 μB for the 24 atoms, with Fe 3.88 and Br 0.00 to 0.12 in the atoms' spheres.
The relaxation and the bands in r²SCAN+rVV10 took 2549 s on 60 CPU cores (Intel(R) Xeon(R) Processor).

S1375, an ordered state of polymorph S1085, has 48 atoms in the cell that was calculated.
Relaxed:
P1; a 11.647, b 11.975, c 12.920, α 65.0, β 70.2, γ 75.9
Sc 0.119 0.914 0.739
Sc 0.375 0.579 0.264
Tl 0.603 0.877 0.381
Tl 0.893 0.615 0.621
Tl 0.625 0.858 0.073
Tl 0.878 0.643 0.920
Tl 0.945 0.203 0.874
Tl 0.202 0.904 0.358
Tl 0.301 0.588 0.645
Tl 0.555 0.291 0.129
Tl 0.067 0.400 0.372
Tl 0.420 0.118 0.615
Tl 0.110 0.376 0.069
Tl 0.389 0.121 0.932
Tl 0.442 0.692 0.890
Tl 0.691 0.406 0.367
Tl 0.802 0.090 0.637
Tl 0.051 0.808 0.112
Fe 0.611 0.401 0.746
Fe 0.884 0.093 0.254
Br 0.783 0.036 0.137
Br 0.070 0.440 0.813
Br 0.008 0.838 0.636
Br 0.168 0.592 0.432
Br 0.091 0.089 0.100
Br 0.163 0.680 0.880
Br 0.333 0.815 0.126
Br 0.921 0.863 0.367
Br 0.330 0.901 0.574
Br 0.576 0.633 0.638
Br 0.489 0.657 0.366
Br 0.429 0.054 0.191
Br 0.719 0.452 0.862
Br 0.593 0.917 0.809
Br 0.679 0.101 0.414
Br 0.590 0.575 0.105
Br 0.667 0.176 0.867
Br 0.833 0.317 0.132
Br 0.814 0.398 0.582
Br 0.086 0.153 0.616
Br 0.991 0.156 0.360
Br 0.898 0.585 0.187
Br 0.407 0.405 0.905
Br 0.229 0.973 0.854
Cl 0.918 0.923 0.885
Cl 0.274 0.526 0.154
Cl 0.510 0.344 0.648
Cl 0.420 0.359 0.376
Sc has 6 Br/Cl at 2.44–2.68 Å; Tl has 6 to 9 Br/Cl at 3.10–3.80 Å (uncounted ones from 3.68); Fe has 6 Br/Cl at 2.37–2.60 Å.
By those neighbours, no two Sc share an anion; the Tl polyhedra share corners, edges and faces with one another and form a three-dimensional network; no two Fe share an anion. All the bonds between cations and anions together form a three-dimensional network.
Volume 31.80 Å³/atom. Energy +11.6 meV/atom above DFT's lowest, where the learned potential had +10.1 above its own lowest of these.
On the final k-mesh, 2×2×2, the largest force is 0.034 eV/Å.
The gap is 1.07 eV, and the smallest direct one 1.13 eV.
The valence top lies at k = (0.000, 0.000, 0.000) in the calculated cell's axes in the up spin, and is, by the weights at the k-mesh's own edge, 64% Br p, 28% Tl s and 5% Fe d. Its inverse masses along x, y and z are 0.63, 1.06 and 0.49 per electron mass.
The conduction bottom lies at k = (0.000, 0.000, 0.000) in the calculated cell's axes in the down spin, and is, by the weights at the k-mesh's own edge, 93% Fe d and 6% Br p. Its inverse masses along x, y and z are 0.12, 0.13 and 0.05 per electron mass.
The net moment's size is 10.00 μB for the 48 atoms, with Cl 0.00 to 0.08, Fe 3.88 to 3.89 and Br 0.00 to 0.12 in the atoms' spheres.
The relaxation and the bands in r²SCAN+rVV10 took 313.69 CPU core-hours.

S1852, an ordered state, has 24 atoms in the cell that was calculated.
Relaxed:
P1; a 9.453, b 9.533, c 10.096, α 69.8, β 82.8, γ 63.2
Sc 0.003 0.885 0.015
Tl 0.644 0.700 0.266
Tl 0.992 0.576 0.822
Tl 0.416 0.433 0.092
Tl 0.684 0.376 0.715
Tl 0.250 0.440 0.485
Tl 0.417 0.957 0.937
Tl 0.860 0.954 0.482
Tl 0.924 0.262 0.185
Fe 0.316 0.982 0.484
Br 0.005 0.583 0.144
Br 0.497 0.010 0.601
Br 0.201 0.796 0.221
Br 0.363 0.335 0.818
Br 0.753 0.035 0.158
Br 0.031 0.170 0.900
Br 0.621 0.355 0.397
Br 0.668 0.562 0.957
Br 0.062 0.156 0.532
Br 0.790 0.963 0.822
Br 0.337 0.099 0.240
Br 0.853 0.612 0.523
Cl 0.215 0.768 0.867
Cl 0.373 0.719 0.540
Sc has 6 Br/Cl at 2.42–2.71 Å; Tl has 6 to 8 Br/Cl at 3.10–3.86 Å (uncounted ones from 3.52); Fe has 4 Br/Cl at 2.19–2.35 Å.
By those neighbours, no two Sc share an anion; the Tl polyhedra share corners, edges and faces with one another and form a three-dimensional network; no two Fe share an anion. All the bonds between cations and anions together form a three-dimensional network.
Volume 31.75 Å³/atom. Energy +13.9 meV/atom above DFT's lowest, where the learned potential had +17.1 above its own lowest of these.
On the final k-mesh, 3×3×3, the largest force is 0.017 eV/Å.
The gap is 1.03 eV, and the smallest direct one 1.05 eV.
The valence top lies at R_2 in the down spin, and is, by the weights at the k-mesh's own edge, 62% Br p and 35% Tl s. Its inverse masses along x, y and z are 0.97, 0.73 and 0.00 per electron mass.
The conduction bottom lies at V_2 in the down spin, and is, by the weights at the k-mesh's own edge, 88% Fe d and 9% Br p. Its inverse masses along x, y and z are 0.24, 0.12 and 0.05 per electron mass.
The net moment's size is 5.00 μB for the 24 atoms, with Cl 0.00 to 0.12, Fe 3.80 and Br 0.00 to 0.19 in the atoms' spheres.
The relaxation and the bands in r²SCAN+rVV10 took 42.97 CPU core-hours.

S1900, an ordered state, has 48 atoms in the cell that was calculated.
Relaxed:
Pc; a 9.259, b 15.072, c 14.429, α 90.0, β 129.9, γ 90.0
Sc 2a 0.604 0.017 0.605
Tl 2a 0.582 0.855 0.838
Tl 2a 0.142 0.852 0.405
Tl 2a 0.894 0.357 0.640
Tl 2a 0.330 0.354 0.068
Tl 2a 0.385 0.357 0.639
Tl 2a 0.809 0.355 0.070
Tl 2a 0.093 0.856 0.837
Tl 2a 0.673 0.850 0.409
Fe 2a 0.868 0.519 0.868
Br 2a 0.322 0.710 0.322
Br 2a 0.155 0.787 0.655
Br 2a 0.099 0.508 0.598
Br 2a 0.140 0.483 0.369
Br 2a 0.599 0.516 0.870
Br 2a 0.897 0.685 0.897
Br 2a 0.855 0.662 0.355
Br 2a 0.569 0.808 0.070
Br 2a 0.619 0.836 0.620
Br 2a 0.884 0.018 0.603
Br 2a 0.318 0.982 0.100
Br 2a 0.369 0.010 0.868
Cl 2a 0.653 0.514 0.654
Cl 2a 0.825 0.985 0.327
Sc has 6 Br/Cl at 2.46–2.73 Å; Tl has 7 or 8 Br/Cl at 3.10–3.85 Å (uncounted ones from 3.88); Fe has 6 Br/Cl at 2.37–2.72 Å.
By those neighbours, no two Sc share an anion; the Tl polyhedra share corners, edges and faces with one another and form a three-dimensional network; no two Fe share an anion. All the bonds between cations and anions together form a three-dimensional network.
Volume 32.18 Å³/atom. Energy +22.3 meV/atom above DFT's lowest, where the learned potential had +21.9 above its own lowest of these.
On the final k-mesh, 3×2×2, the largest force is 0.018 eV/Å.
The gap is 0.90 eV, and direct.
The valence top lies at k = (0.000, 0.000, 0.000) in the calculated cell's axes in the down spin, and is, by the weights at the k-mesh's own edge, 59% Br p, 34% Tl s and 5% Cl p. Its inverse masses along x, y and z are 2.63, 1.22 and 1.11 per electron mass.
The conduction bottom lies at k = (0.000, 0.000, 0.000) in the calculated cell's axes in the down spin, and is, by the weights at the k-mesh's own edge, 93% Fe d and 5% Br p. Its inverse masses along x, y and z are 0.09, 0.04 and 0.18 per electron mass.
The net moment's size is 10.00 μB for the 48 atoms, with Cl 0.00 to 0.07, Fe 3.90 and Br 0.00 to 0.13 in the atoms' spheres.
The relaxation and the bands in r²SCAN+rVV10 took 215.35 CPU core-hours.

S1932, an ordered state, has 24 atoms in the cell that was calculated.
Relaxed:
P1; a 6.958, b 9.025, c 13.621, α 98.6, β 100.2, γ 109.5
Sc 0.420 0.353 0.822
Tl 0.997 0.042 0.988
Tl 0.196 0.218 0.426
Tl 0.789 0.672 0.628
Tl 0.587 0.267 0.240
Tl 0.399 0.852 0.848
Tl 0.041 0.533 0.027
Tl 0.768 0.149 0.610
Tl 0.647 0.781 0.225
Fe 0.188 0.706 0.418
Br 0.938 0.454 0.469
Br 0.410 0.380 0.021
Br 0.723 0.650 0.879
Br 0.131 0.477 0.781
Br 0.427 0.560 0.380
Br 0.960 0.867 0.461
Br 0.333 0.907 0.073
Br 0.695 0.213 0.858
Br 0.934 0.137 0.204
Br 0.118 0.060 0.766
Br 0.404 0.809 0.605
Br 0.440 0.963 0.374
Cl 0.981 0.608 0.250
Cl 0.475 0.341 0.649
Sc has 6 Br/Cl at 2.45–2.70 Å; Tl has 6 to 8 Br/Cl at 3.09–3.86 Å (uncounted ones from 3.90); Fe has 6 Br/Cl at 2.34–2.63 Å.
By those neighbours, no two Sc share an anion; the Tl polyhedra share corners, edges and faces with one another and form a three-dimensional network; no two Fe share an anion. All the bonds between cations and anions together form a three-dimensional network.
Volume 32.22 Å³/atom. Energy +27.6 meV/atom above DFT's lowest, where the learned potential had +25.8 above its own lowest of these.
On the final k-mesh, 4×3×2, the largest force is 0.033 eV/Å.
The gap is 0.76 eV, and direct.
The valence top lies at Y in the down spin, and is, by the weights at the k-mesh's own edge, 62% Br p and 31% Tl s. Its inverse masses along x, y and z are 0.68, 2.93 and 0.15 per electron mass.
The conduction bottom lies at Y in the down spin, and is, by the weights at the k-mesh's own edge, 88% Fe d and 8% Br p. Its inverse masses along x, y and z are 0.34, 1.25 and 0.01 per electron mass.
The net moment's size is 5.00 μB for the 24 atoms, with Cl 0.00 to 0.08, Fe 3.89 and Br 0.00 to 0.12 in the atoms' spheres.
The relaxation and the bands in r²SCAN+rVV10 took 44.52 CPU core-hours.

S703, an ordered state, has 48 atoms in the cell that was calculated.
Relaxed:
P-1; a 11.629, b 12.025, c 12.832, α 65.1, β 70.6, γ 76.5
Sc 2i 0.626 0.397 0.751
Tl 2i 0.098 0.388 0.374
Tl 2i 0.409 0.111 0.616
Tl 2i 0.116 0.370 0.073
Tl 2i 0.384 0.128 0.930
Tl 2i 0.438 0.705 0.876
Tl 2i 0.695 0.412 0.358
Tl 2i 0.804 0.087 0.643
Tl 2i 0.055 0.801 0.125
Fe 2i 0.880 0.095 0.257
Br 2i 0.579 0.934 0.810
Br 2i 0.507 0.336 0.641
Br 2i 0.676 0.111 0.414
Br 2i 0.588 0.588 0.093
Br 2i 0.838 0.320 0.127
Br 2i 0.406 0.362 0.370
Br 2i 0.833 0.390 0.579
Br 2i 0.090 0.132 0.623
Br 2i 0.989 0.160 0.361
Br 2i 0.917 0.571 0.190
Br 2i 0.223 0.960 0.860
Br 2i 0.088 0.085 0.104
Cl 2i 0.267 0.555 0.140
Cl 2i 0.664 0.178 0.871
Sc has 6 Br/Cl at 2.45–2.68 Å; Tl has 7 to 9 Br/Cl at 3.13–3.82 Å (uncounted ones from 3.63); Fe has 6 Br at 2.52–2.59 Å.
By those neighbours, no two Sc share an anion; the Tl polyhedra share corners, edges and faces with one another and form a three-dimensional network; no two Fe share an anion. All the bonds between cations and anions together form a three-dimensional network.
Volume 31.79 Å³/atom. Energy +7.1 meV/atom above DFT's lowest, where the learned potential had +5.5 above its own lowest of these.
On the final k-mesh, 2×2×2, the largest force is 0.014 eV/Å.
The gap is 1.09 eV, and the smallest direct one 1.11 eV.
The valence top lies at k = (0.000, 0.000, 0.000) in the calculated cell's axes in the up spin, and is, by the weights at the k-mesh's own edge, 61% Br p and 32% Tl s. Its inverse masses along x, y and z are 0.43, 0.98 and 0.09 per electron mass.
The conduction bottom lies at k = (0.000, 0.000, 0.000) in the calculated cell's axes in the down spin, and is, by the weights at the k-mesh's own edge, 92% Fe d and 6% Br p. Its inverse masses along x, y and z are 0.10, 0.04 and 0.20 per electron mass.
The net moment's size is 10.00 μB for the 48 atoms, with Fe 3.88 and Br 0.00 to 0.12 in the atoms' spheres.
The relaxation and the bands in r²SCAN+rVV10 took 192.72 CPU core-hours.

S721, an ordered state, has 24 atoms in the cell that was calculated.
Its relaxation, from the learned potential's structure, with the volume in Å³/atom, the pressure in GPa, the largest force in eV/Å and the energy in meV/atom above the last step's:
31.137 +0.53 0.113 +1.18
31.764 +0.09 0.104 +0.51
31.802 +0.06 0.132 +0.26
31.433 -0.07 0.281 +2.13
31.702 +0.01 0.025 0.00
Relaxed:
P1; a 7.085, b 9.317, c 11.829, α 77.5, β 86.6, γ 88.1
Sc 0.301 0.779 0.264
Tl 0.100 0.834 0.619
Tl 0.094 0.166 0.380
Tl 0.436 0.466 0.637
Tl 0.791 0.540 0.373
Tl 0.887 0.568 0.923
Tl 0.374 0.442 0.080
Tl 0.846 0.040 0.098
Tl 0.392 0.964 0.907
Fe 0.924 0.221 0.740
Br 0.748 0.191 0.570
Br 0.238 0.154 0.647
Br 0.478 0.807 0.449
Br 0.121 0.267 0.906
Br 0.609 0.725 0.136
Br 0.637 0.281 0.864
Br 0.880 0.949 0.837
Br 0.359 0.063 0.173
Br 0.949 0.500 0.647
Br 0.288 0.489 0.355
Br 0.856 0.346 0.180
Br 0.344 0.665 0.822
Cl 0.994 0.841 0.353
Cl 0.123 0.740 0.100
Sc has 6 Br/Cl at 2.47–2.69 Å; Tl has 6 to 9 Br/Cl at 3.14–3.86 Å (uncounted ones from 3.93); Fe has 6 Br at 2.50–2.61 Å.
By those neighbours, no two Sc share an anion; the Tl polyhedra share corners, edges and faces with one another and form a three-dimensional network; no two Fe share an anion. All the bonds between cations and anions together form a three-dimensional network.

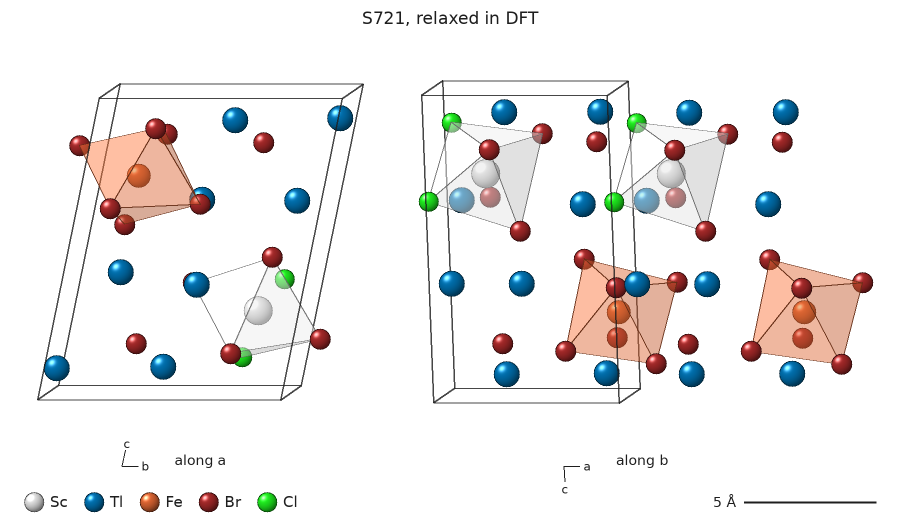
S721, relaxed in DFT, seen along a (left) and along b (right), with its conventional cell outlined. Polyhedra are drawn round Sc and Fe, and the bonds of Tl are left out.

Volume 31.70 Å³/atom. Energy +6.0 meV/atom above DFT's lowest, where the learned potential had +5.6 above its own lowest of these.
On the final k-mesh, 4×3×2, the largest force is 0.067 eV/Å.
The gap is 1.12 eV, and the smallest direct one 1.17 eV.
The valence top lies at V in the down spin, and is, by the weights at the k-mesh's own edge, 61% Br p and 34% Tl s. Its inverse masses along x, y and z are 0.63, 0.82 and 0.60 per electron mass.
The conduction bottom lies at Γ in the down spin, and is, by the weights at the k-mesh's own edge, 93% Fe d and 6% Br p. Its inverse masses along x, y and z are 0.18, 0.16 and 0.02 per electron mass.
The net moment's size is 5.00 μB for the 24 atoms, with Fe 3.88 and Br 0.00 to 0.14 in the atoms' spheres.
The relaxation and the bands in r²SCAN+rVV10 took 2445 s on 60 CPU cores (Intel(R) Xeon(R) Processor).
The bands nearest the valence top, in eV from it, for the up spin:
Γ: -0.68 -0.60 -0.57 -0.43 -0.27 -0.22 -0.16 -0.08 3.22 3.32 3.36 3.88 3.96 4.12 4.30 4.39
X: -0.65 -0.54 -0.43 -0.30 -0.23 -0.17 -0.08 0.01 3.30 3.35 3.37 3.99 4.10 4.21 4.32 4.42
Y: -0.62 -0.53 -0.46 -0.42 -0.34 -0.27 -0.26 -0.06 3.29 3.33 3.40 3.89 3.94 4.07 4.14 4.30
Z: -0.63 -0.58 -0.56 -0.43 -0.41 -0.25 -0.22 -0.07 3.21 3.31 3.36 3.71 3.95 4.06 4.33 4.62
R: -0.68 -0.55 -0.49 -0.48 -0.24 -0.19 -0.15 -0.08 3.23 3.35 3.37 3.60 3.90 3.98 4.08 4.19
T: -0.65 -0.57 -0.49 -0.45 -0.36 -0.33 -0.25 -0.11 3.28 3.30 3.40 3.78 3.94 4.02 4.27 4.36
U: -0.68 -0.57 -0.43 -0.36 -0.27 -0.13 -0.10 -0.02 3.31 3.35 3.37 3.96 4.18 4.26 4.44 4.55
V: -0.67 -0.58 -0.54 -0.41 -0.25 -0.20 -0.13 0.03 3.22 3.33 3.39 3.52 3.73 3.84 4.00 4.18
0.5 of the way from Γ to X: -0.69 -0.60 -0.53 -0.43 -0.28 -0.14 -0.10 -0.03 3.26 3.34 3.37 3.91 4.00 4.20 4.26 4.44
0.5 of the way from Y to Γ: -0.63 -0.60 -0.50 -0.42 -0.34 -0.26 -0.22 -0.09 3.26 3.32 3.38 3.83 4.00 4.13 4.23 4.35
0.5 of the way from Γ to Z: -0.66 -0.61 -0.56 -0.42 -0.35 -0.23 -0.18 -0.07 3.21 3.32 3.36 3.80 3.99 4.08 4.20 4.51
0.5 of the way from R to Γ: -0.71 -0.62 -0.57 -0.46 -0.31 -0.26 -0.18 -0.05 3.26 3.34 3.40 3.75 3.96 4.09 4.19 4.23
0.5 of the way from Γ to T: -0.69 -0.60 -0.52 -0.42 -0.38 -0.29 -0.23 -0.12 3.26 3.31 3.39 3.77 3.97 4.15 4.25 4.34
0.5 of the way from U to Γ: -0.69 -0.59 -0.55 -0.40 -0.28 -0.18 -0.08 -0.05 3.26 3.34 3.36 3.90 4.05 4.29 4.37 4.40
0.5 of the way from Γ to V: -0.68 -0.57 -0.54 -0.45 -0.34 -0.29 -0.12 -0.03 3.26 3.34 3.39 3.61 3.93 4.05 4.32 4.35
The bands nearest the valence top, in eV from it, for the down spin:
Γ: -0.69 -0.64 -0.62 -0.51 -0.44 -0.37 -0.22 -0.12 1.16 1.20 1.23 1.77 2.08 3.22 3.32 3.37
X: -0.72 -0.66 -0.52 -0.39 -0.31 -0.23 -0.13 -0.08 1.19 1.22 1.23 1.83 2.08 3.30 3.35 3.38
Y: -0.80 -0.68 -0.57 -0.45 -0.35 -0.30 -0.26 -0.17 1.23 1.25 1.27 1.84 1.86 3.29 3.34 3.41
Z: -0.69 -0.63 -0.59 -0.49 -0.39 -0.38 -0.28 -0.19 1.16 1.20 1.23 1.76 2.09 3.21 3.31 3.37
R: -0.71 -0.68 -0.64 -0.47 -0.28 -0.25 -0.15 -0.08 1.23 1.25 1.27 1.84 1.87 3.23 3.36 3.37
T: -0.73 -0.63 -0.59 -0.54 -0.48 -0.41 -0.25 -0.13 1.23 1.25 1.26 1.83 1.87 3.28 3.30 3.40
U: -0.67 -0.66 -0.60 -0.42 -0.40 -0.26 -0.12 0.02 1.19 1.20 1.24 1.82 2.08 3.31 3.35 3.38
V: -0.72 -0.67 -0.59 -0.51 -0.35 -0.22 -0.18 0.04 1.22 1.25 1.28 1.85 1.87 3.23 3.33 3.40
0.5 of the way from Γ to X: -0.69 -0.66 -0.57 -0.48 -0.39 -0.30 -0.19 -0.07 1.18 1.21 1.24 1.79 2.08 3.26 3.34 3.37
0.5 of the way from Y to Γ: -0.78 -0.69 -0.61 -0.52 -0.40 -0.33 -0.26 -0.14 1.20 1.23 1.25 1.80 1.96 3.27 3.33 3.39
0.5 of the way from Γ to Z: -0.68 -0.65 -0.59 -0.53 -0.44 -0.36 -0.23 -0.15 1.16 1.20 1.23 1.76 2.09 3.22 3.32 3.36
0.5 of the way from R to Γ: -0.72 -0.67 -0.66 -0.54 -0.46 -0.34 -0.25 -0.07 1.20 1.24 1.26 1.82 1.96 3.27 3.35 3.40
0.5 of the way from Γ to T: -0.74 -0.68 -0.63 -0.53 -0.45 -0.38 -0.26 -0.18 1.19 1.24 1.24 1.81 1.96 3.26 3.32 3.39
0.5 of the way from U to Γ: -0.72 -0.65 -0.58 -0.48 -0.41 -0.29 -0.23 -0.06 1.17 1.21 1.24 1.79 2.08 3.27 3.34 3.37
0.5 of the way from Γ to V: -0.74 -0.69 -0.63 -0.55 -0.44 -0.29 -0.23 -0.04 1.20 1.24 1.26 1.81 1.96 3.27 3.34 3.40
The density of states per eV and atom, smeared by 0.1 eV, against the energy in eV from the valence top. An orbital's share counts only what lies in the atoms' spheres. Energies with no states are left out. Columns: total, Cl p, Sc d, Fe d, Br p, Br d, Tl s, Tl p, up, down.
-5.4: 0.01 0.00 0.00 0.00 0.00 0.00 0.00 0.00 0.01 0.00
-5.2: 0.31 0.00 0.00 0.11 0.03 0.00 0.06 0.00 0.28 0.03
-5.0: 0.87 0.01 0.00 0.38 0.09 0.00 0.14 0.00 0.67 0.20
-4.8: 0.68 0.01 0.00 0.17 0.07 0.00 0.17 0.00 0.41 0.28
-4.6: 0.75 0.01 0.00 0.08 0.09 0.00 0.24 0.00 0.39 0.36
-4.4: 0.74 0.01 0.00 0.06 0.09 0.00 0.25 0.00 0.39 0.35
-4.2: 0.54 0.01 0.00 0.03 0.07 0.00 0.19 0.00 0.31 0.23
-4.0: 0.40 0.01 0.00 0.01 0.07 0.00 0.12 0.00 0.24 0.16
-3.8: 0.39 0.01 0.00 0.00 0.08 0.00 0.11 0.00 0.19 0.20
-3.6: 0.13 0.01 0.00 0.00 0.03 0.00 0.03 0.00 0.04 0.10
-3.4: 0.29 0.05 0.00 0.00 0.06 0.00 0.02 0.00 0.15 0.15
-3.2: 0.30 0.04 0.00 0.00 0.08 0.00 0.01 0.00 0.16 0.14
-3.0: 0.82 0.08 0.01 0.01 0.26 0.00 0.01 0.01 0.42 0.41
-2.8: 1.02 0.10 0.01 0.02 0.33 0.00 0.02 0.01 0.47 0.54
-2.6: 0.96 0.08 0.01 0.03 0.33 0.00 0.02 0.01 0.41 0.55
-2.4: 1.02 0.06 0.02 0.04 0.38 0.00 0.03 0.01 0.44 0.58
-2.2: 1.03 0.05 0.02 0.03 0.40 0.00 0.04 0.01 0.48 0.56
-2.0: 0.88 0.05 0.01 0.02 0.35 0.00 0.04 0.01 0.43 0.45
-1.8: 0.91 0.05 0.01 0.01 0.37 0.00 0.04 0.01 0.46 0.44
-1.6: 1.06 0.06 0.01 0.01 0.47 0.00 0.04 0.01 0.57 0.49
-1.4: 1.22 0.06 0.00 0.01 0.57 0.00 0.04 0.01 0.63 0.59
-1.2: 1.50 0.07 0.00 0.01 0.74 0.00 0.05 0.01 0.79 0.71
-1.0: 1.55 0.04 0.00 0.01 0.83 0.00 0.05 0.01 0.79 0.76
-0.8: 1.34 0.03 0.00 0.01 0.73 0.00 0.07 0.01 0.67 0.67
-0.6: 1.09 0.02 0.00 0.02 0.57 0.00 0.10 0.01 0.54 0.55
-0.4: 0.87 0.01 0.00 0.02 0.42 0.00 0.13 0.01 0.45 0.42
-0.2: 0.85 0.01 0.00 0.02 0.40 0.00 0.16 0.01 0.46 0.39
0.0: 0.34 0.01 0.00 0.01 0.16 0.00 0.07 0.00 0.21 0.13
0.2: 0.02 0.00 0.00 0.00 0.01 0.00 0.00 0.00 0.01 0.01
1.0: 0.04 0.00 0.00 0.03 0.00 0.00 0.00 0.00 0.00 0.04
1.2: 0.46 0.00 0.00 0.36 0.03 0.00 0.00 0.00 0.00 0.46
1.4: 0.12 0.00 0.00 0.10 0.01 0.00 0.00 0.00 0.00 0.12
1.6: 0.02 0.00 0.00 0.01 0.00 0.00 0.00 0.00 0.00 0.02
1.8: 0.22 0.00 0.00 0.13 0.04 0.00 0.00 0.00 0.00 0.22
2.0: 0.16 0.00 0.00 0.10 0.03 0.00 0.00 0.00 0.00 0.16
2.2: 0.03 0.00 0.00 0.02 0.01 0.00 0.00 0.00 0.00 0.03
3.0: 0.01 0.00 0.01 0.00 0.00 0.00 0.00 0.00 0.01 0.01
3.2: 0.47 0.00 0.27 0.00 0.02 0.01 0.00 0.01 0.24 0.23
3.4: 0.73 0.01 0.43 0.00 0.02 0.01 0.00 0.02 0.36 0.37
3.6: 0.18 0.00 0.04 0.00 0.01 0.00 0.00 0.03 0.09 0.08
3.8: 0.31 0.00 0.03 0.00 0.02 0.00 0.00 0.07 0.16 0.14
4.0: 0.56 0.00 0.05 0.00 0.03 0.01 0.00 0.12 0.28 0.28
4.2: 0.58 0.00 0.06 0.00 0.04 0.01 0.00 0.13 0.30 0.28
4.4: 0.62 0.00 0.07 0.00 0.04 0.01 0.00 0.14 0.31 0.31
4.6: 0.72 0.01 0.10 0.00 0.05 0.01 0.00 0.15 0.37 0.35
4.8: 0.70 0.01 0.10 0.00 0.05 0.01 0.00 0.15 0.35 0.35
5.0: 0.70 0.01 0.07 0.00 0.06 0.01 0.00 0.16 0.35 0.35
5.2: 0.70 0.01 0.04 0.00 0.06 0.01 0.00 0.18 0.36 0.35
5.4: 0.76 0.01 0.03 0.00 0.06 0.02 0.01 0.21 0.38 0.38
5.6: 0.79 0.01 0.02 0.00 0.06 0.02 0.01 0.22 0.40 0.39
5.8: 0.75 0.01 0.02 0.00 0.06 0.02 0.01 0.21 0.37 0.37
6.0: 0.79 0.01 0.02 0.00 0.07 0.02 0.00 0.23 0.39 0.40
6.2: 0.61 0.00 0.01 0.00 0.06 0.01 0.00 0.18 0.30 0.31
6.4: 0.62 0.01 0.01 0.00 0.07 0.01 0.00 0.19 0.33 0.29
6.6: 0.60 0.01 0.01 0.00 0.06 0.01 0.00 0.18 0.30 0.30
6.8: 0.46 0.00 0.00 0.00 0.05 0.01 0.00 0.14 0.26 0.20
7.0: 0.41 0.00 0.00 0.00 0.04 0.01 0.00 0.12 0.20 0.22
7.2: 0.27 0.00 0.00 0.00 0.02 0.01 0.00 0.07 0.12 0.15
7.4: 0.10 0.00 0.00 0.00 0.01 0.00 0.00 0.02 0.03 0.08
7.6: 0.12 0.00 0.00 0.00 0.01 0.01 0.00 0.01 0.06 0.06
7.8: 0.23 0.00 0.00 0.00 0.02 0.01 0.00 0.02 0.14 0.09
8.0: 0.23 0.00 0.00 0.00 0.02 0.01 0.00 0.02 0.11 0.12
8.2: 0.24 0.00 0.00 0.00 0.01 0.02 0.00 0.02 0.12 0.13
8.4: 0.32 0.00 0.00 0.00 0.02 0.03 0.00 0.02 0.19 0.13
8.6: 0.54 0.00 0.00 0.00 0.03 0.05 0.00 0.02 0.30 0.24
8.8: 0.73 0.00 0.00 0.00 0.04 0.06 0.00 0.03 0.37 0.37

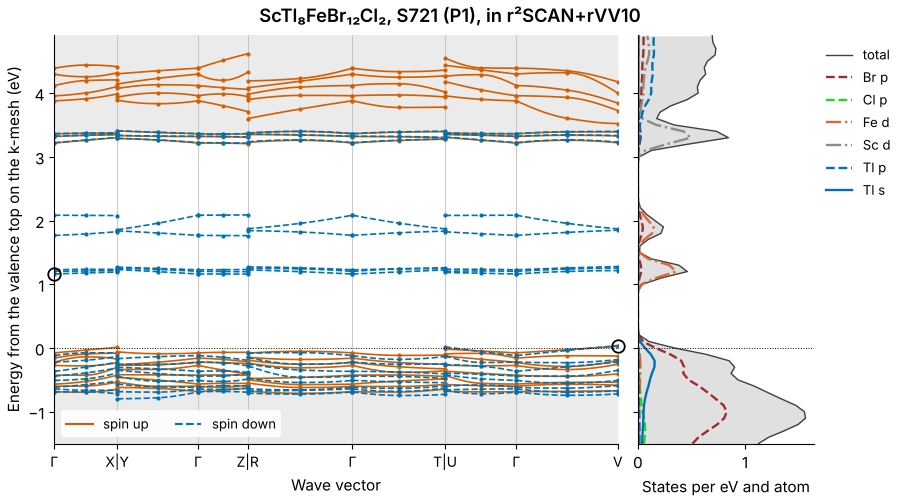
Bands and density of states of S721, in its cell of 24 atoms. The gap is 1.12 eV and indirect. The valence top lies at V with most weight on Br p, and the conduction bottom at Γ with most on Fe d. Dots are calculated levels and lines join them in order of energy; only 16 bands round the valence top were kept for each spin, and any others lie in the grey areas. Rings mark the band edges.

S812, an ordered state of polymorph S1031, has 24 atoms in the cell that was calculated.
Its relaxation, from the learned potential's structure, with the volume in Å³/atom, the pressure in GPa, the largest force in eV/Å and the energy in meV/atom above the last step's:
30.273 +0.48 0.093 +0.81
30.882 +0.07 0.091 +0.68
30.604 +0.03 0.014 0.00
Relaxed:
P1; a 8.629, b 9.089, c 9.672, α 100.1, β 98.6, γ 94.3
Sc 0.154 0.307 0.284
Tl 0.700 0.028 0.997
Tl 0.296 0.970 0.999
Tl 0.413 0.729 0.465
Tl 0.580 0.267 0.537
Tl 0.098 0.151 0.649
Tl 0.734 0.485 0.044
Tl 0.906 0.849 0.347
Tl 0.269 0.524 0.957
Fe 0.844 0.702 0.718
Br 0.871 0.211 0.328
Br 0.745 0.583 0.466
Br 0.447 0.228 0.824
Br 0.952 0.793 0.991
Br 0.249 0.040 0.338
Br 0.755 0.958 0.664
Br 0.117 0.783 0.675
Br 0.434 0.347 0.210
Br 0.573 0.659 0.789
Br 0.045 0.207 0.004
Br 0.907 0.441 0.759
Br 0.551 0.779 0.179
Cl 0.095 0.559 0.242
Cl 0.253 0.417 0.532
Sc has 6 Br/Cl at 2.43–2.73 Å; Tl has 7 or 8 Br/Cl at 3.14–3.84 Å (uncounted ones from 3.93); Fe has 6 Br at 2.48–2.64 Å.
By those neighbours, no two Sc share an anion; the Tl polyhedra share corners, edges and faces with one another and form a three-dimensional network; no two Fe share an anion. All the bonds between cations and anions together form a three-dimensional network.

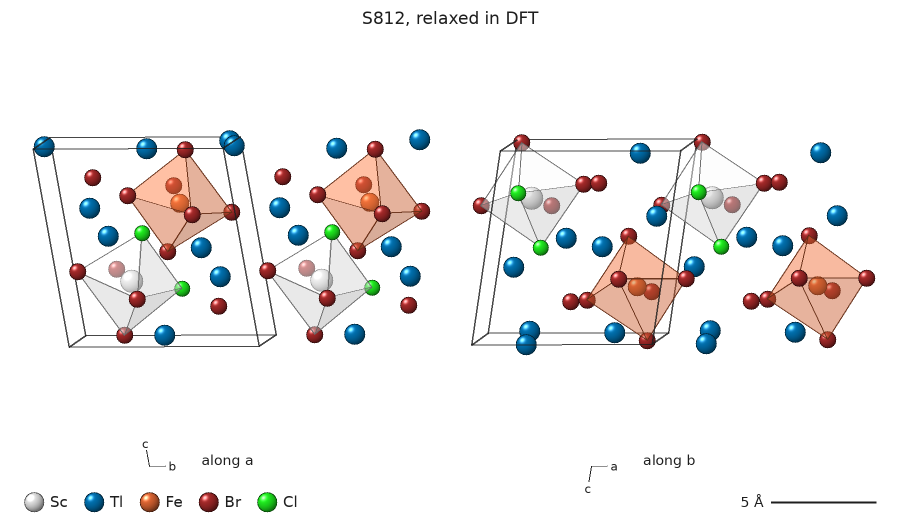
S812, relaxed in DFT, seen along a (left) and along b (right), with its conventional cell outlined. Polyhedra are drawn round Sc and Fe, and the bonds of Tl are left out.

Volume 30.60 Å³/atom. Energy +5.0 meV/atom above DFT's lowest, where the learned potential had +6.2 above its own lowest of these.
On the final k-mesh, 3×3×3, the largest force is 0.011 eV/Å.
The gap is 1.15 eV, and the smallest direct one 1.18 eV.
The valence top lies at k = (0.333, 0.333, 0.333) in the calculated cell's axes in the up spin, and is, by the weights at the k-mesh's own edge, 68% Br p and 26% Tl s. Its inverse masses along x, y and z are 0.35, 0.67 and 0.49 per electron mass.
The conduction bottom lies at Z in the down spin, and is, by the weights at the k-mesh's own edge, 91% Fe d and 7% Br p. Its inverse masses along x, y and z are 0.21, 0.13 and 0.04 per electron mass.
The net moment's size is 5.00 μB for the 24 atoms, with Fe 3.88 and Br 0.00 to 0.14 in the atoms' spheres.
The relaxation and the bands in r²SCAN+rVV10 took 3288 s on 60 CPU cores (Intel(R) Xeon(R) Processor).
The bands nearest the valence top, in eV from it, for the up spin:
Γ: -0.73 -0.63 -0.45 -0.43 -0.37 -0.23 -0.14 -0.03 3.25 3.34 3.37 3.82 3.89 4.00 4.16 4.19
X: -0.62 -0.56 -0.48 -0.37 -0.33 -0.26 -0.20 -0.18 3.31 3.35 3.37 3.81 3.92 4.03 4.22 4.40
Y: -0.66 -0.62 -0.56 -0.47 -0.42 -0.29 -0.24 -0.11 3.25 3.35 3.36 3.73 3.88 4.17 4.32 4.42
Z: -0.69 -0.60 -0.51 -0.43 -0.33 -0.24 -0.19 -0.04 3.24 3.31 3.36 3.48 3.80 4.08 4.23 4.42
R_2: -0.63 -0.54 -0.47 -0.40 -0.28 -0.18 -0.07 -0.04 3.35 3.36 3.42 3.84 3.99 4.03 4.18 4.27
T_2: -0.61 -0.57 -0.49 -0.35 -0.33 -0.21 -0.17 -0.09 3.31 3.36 3.39 3.69 3.88 3.95 4.30 4.35
U_2: -0.52 -0.48 -0.45 -0.41 -0.32 -0.25 -0.24 -0.04 3.29 3.34 3.35 3.65 3.87 4.19 4.30 4.44
V_2: -0.62 -0.58 -0.55 -0.48 -0.36 -0.27 -0.14 -0.12 3.35 3.39 3.40 3.89 3.96 4.07 4.19 4.40
0.5 of the way from Γ to X: -0.65 -0.62 -0.51 -0.41 -0.31 -0.26 -0.20 -0.08 3.28 3.33 3.37 3.81 3.85 4.03 4.17 4.33
0.5 of the way from Y to Γ: -0.74 -0.58 -0.52 -0.44 -0.36 -0.28 -0.15 -0.11 3.25 3.35 3.36 3.72 3.92 4.07 4.19 4.34
0.5 of the way from Γ to Z: -0.65 -0.61 -0.51 -0.47 -0.34 -0.24 -0.17 0.00 3.25 3.33 3.37 3.63 3.83 4.10 4.17 4.25
0.5 of the way from R_2 to Γ: -0.62 -0.54 -0.47 -0.35 -0.32 -0.27 -0.18 -0.08 3.29 3.35 3.37 3.80 3.86 4.00 4.15 4.26
0.5 of the way from Γ to T_2: -0.68 -0.54 -0.49 -0.42 -0.37 -0.27 -0.15 -0.03 3.28 3.36 3.37 3.77 3.92 4.00 4.18 4.33
0.5 of the way from U_2 to Γ: -0.62 -0.58 -0.49 -0.45 -0.32 -0.29 -0.17 -0.08 3.27 3.32 3.36 3.67 3.85 4.15 4.22 4.31
0.5 of the way from Γ to V_2: -0.67 -0.55 -0.50 -0.46 -0.39 -0.24 -0.20 -0.13 3.31 3.35 3.38 3.85 3.97 4.09 4.18 4.30
The bands nearest the valence top, in eV from it, for the down spin:
Γ: -0.84 -0.70 -0.65 -0.54 -0.41 -0.20 -0.16 -0.12 1.16 1.19 1.21 1.74 1.85 3.26 3.35 3.38
X: -0.71 -0.66 -0.53 -0.51 -0.31 -0.30 -0.24 -0.21 1.19 1.20 1.22 1.84 1.87 3.31 3.35 3.38
Y: -0.70 -0.68 -0.58 -0.54 -0.50 -0.42 -0.24 -0.18 1.17 1.18 1.22 1.77 1.93 3.27 3.35 3.37
Z: -0.70 -0.66 -0.58 -0.44 -0.36 -0.30 -0.21 -0.03 1.15 1.18 1.20 1.70 1.87 3.24 3.32 3.37
R_2: -0.70 -0.62 -0.57 -0.45 -0.40 -0.25 -0.12 -0.07 1.20 1.22 1.25 1.89 1.94 3.36 3.36 3.43
T_2: -0.68 -0.67 -0.53 -0.49 -0.39 -0.30 -0.17 -0.09 1.18 1.19 1.24 1.77 1.93 3.31 3.37 3.40
U_2: -0.67 -0.57 -0.50 -0.39 -0.33 -0.30 -0.24 -0.04 1.17 1.20 1.21 1.86 1.88 3.30 3.34 3.36
V_2: -0.71 -0.64 -0.56 -0.53 -0.51 -0.40 -0.15 -0.11 1.20 1.23 1.25 1.85 1.93 3.35 3.40 3.41
0.5 of the way from Γ to X: -0.74 -0.69 -0.57 -0.51 -0.45 -0.27 -0.19 -0.12 1.18 1.20 1.20 1.80 1.85 3.29 3.34 3.37
0.5 of the way from Y to Γ: -0.75 -0.71 -0.65 -0.50 -0.47 -0.29 -0.18 -0.13 1.17 1.19 1.21 1.76 1.88 3.26 3.36 3.37
0.5 of the way from Γ to Z: -0.73 -0.68 -0.57 -0.53 -0.43 -0.25 -0.17 -0.07 1.15 1.20 1.20 1.72 1.87 3.25 3.33 3.38
0.5 of the way from R_2 to Γ: -0.67 -0.60 -0.55 -0.43 -0.36 -0.28 -0.21 -0.10 1.18 1.20 1.22 1.80 1.89 3.30 3.36 3.38
0.5 of the way from Γ to T_2: -0.70 -0.66 -0.61 -0.47 -0.42 -0.29 -0.16 -0.09 1.17 1.19 1.21 1.75 1.89 3.28 3.36 3.38
0.5 of the way from U_2 to Γ: -0.69 -0.64 -0.55 -0.47 -0.39 -0.30 -0.22 -0.13 1.17 1.19 1.21 1.78 1.87 3.28 3.33 3.37
0.5 of the way from Γ to V_2: -0.72 -0.68 -0.63 -0.48 -0.45 -0.29 -0.22 -0.15 1.19 1.21 1.22 1.81 1.89 3.32 3.36 3.38
The density of states per eV and atom, smeared by 0.1 eV, against the energy in eV from the valence top. An orbital's share counts only what lies in the atoms' spheres. Energies with no states are left out. Columns: total, Cl p, Sc d, Fe d, Br p, Br d, Tl s, Tl p, up, down.
-5.4: 0.03 0.00 0.00 0.01 0.00 0.00 0.01 0.00 0.03 0.00
-5.2: 0.44 0.00 0.00 0.16 0.05 0.00 0.08 0.00 0.38 0.05
-5.0: 0.88 0.00 0.00 0.36 0.09 0.00 0.15 0.00 0.64 0.23
-4.8: 0.65 0.01 0.00 0.14 0.07 0.00 0.18 0.00 0.38 0.27
-4.6: 0.73 0.01 0.00 0.08 0.09 0.00 0.23 0.00 0.39 0.34
-4.4: 0.70 0.01 0.00 0.06 0.09 0.00 0.23 0.00 0.39 0.32
-4.2: 0.47 0.01 0.00 0.02 0.07 0.00 0.17 0.00 0.25 0.22
-4.0: 0.46 0.01 0.00 0.01 0.08 0.00 0.15 0.00 0.27 0.20
-3.8: 0.33 0.01 0.00 0.00 0.07 0.00 0.09 0.00 0.16 0.17
-3.6: 0.12 0.01 0.00 0.00 0.03 0.00 0.02 0.00 0.04 0.08
-3.4: 0.31 0.04 0.00 0.00 0.07 0.00 0.02 0.00 0.16 0.15
-3.2: 0.32 0.03 0.00 0.00 0.10 0.00 0.01 0.00 0.18 0.14
-3.0: 0.83 0.07 0.01 0.01 0.27 0.00 0.02 0.01 0.39 0.44
-2.8: 1.05 0.10 0.01 0.02 0.33 0.00 0.02 0.01 0.47 0.59
-2.6: 1.05 0.08 0.02 0.03 0.37 0.00 0.02 0.02 0.49 0.57
-2.4: 0.98 0.06 0.02 0.04 0.36 0.00 0.03 0.01 0.44 0.53
-2.2: 0.92 0.05 0.01 0.03 0.35 0.00 0.04 0.01 0.43 0.49
-2.0: 0.87 0.06 0.01 0.02 0.34 0.00 0.04 0.01 0.42 0.45
-1.8: 0.97 0.05 0.01 0.01 0.40 0.00 0.05 0.01 0.49 0.48
-1.6: 1.13 0.06 0.01 0.01 0.49 0.00 0.05 0.02 0.58 0.55
-1.4: 1.18 0.07 0.00 0.01 0.53 0.00 0.04 0.01 0.61 0.57
-1.2: 1.35 0.06 0.00 0.01 0.67 0.00 0.05 0.01 0.70 0.65
-1.0: 1.40 0.04 0.00 0.01 0.73 0.00 0.06 0.01 0.71 0.69
-0.8: 1.37 0.03 0.00 0.01 0.74 0.00 0.07 0.01 0.69 0.68
-0.6: 1.19 0.02 0.00 0.02 0.63 0.00 0.10 0.01 0.60 0.59
-0.4: 1.02 0.01 0.00 0.03 0.52 0.00 0.13 0.01 0.56 0.46
-0.2: 0.80 0.01 0.00 0.02 0.40 0.00 0.14 0.00 0.43 0.37
0.0: 0.31 0.00 0.00 0.01 0.15 0.00 0.06 0.00 0.17 0.13
0.2: 0.01 0.00 0.00 0.00 0.01 0.00 0.00 0.00 0.01 0.00
1.0: 0.07 0.00 0.00 0.05 0.00 0.00 0.00 0.00 0.00 0.07
1.2: 0.49 0.00 0.00 0.38 0.04 0.00 0.00 0.00 0.00 0.49
1.4: 0.07 0.00 0.00 0.06 0.01 0.00 0.00 0.00 0.00 0.07
1.6: 0.03 0.00 0.00 0.02 0.01 0.00 0.00 0.00 0.00 0.03
1.8: 0.26 0.00 0.00 0.16 0.05 0.00 0.00 0.00 0.00 0.26
2.0: 0.13 0.00 0.00 0.08 0.03 0.00 0.00 0.00 0.00 0.13
3.0: 0.01 0.00 0.00 0.00 0.00 0.00 0.00 0.00 0.00 0.00
3.2: 0.38 0.00 0.21 0.00 0.01 0.00 0.00 0.01 0.20 0.18
3.4: 0.83 0.01 0.48 0.00 0.03 0.01 0.00 0.02 0.41 0.42
3.6: 0.18 0.00 0.04 0.00 0.01 0.00 0.00 0.03 0.10 0.09
3.8: 0.35 0.00 0.03 0.00 0.02 0.00 0.00 0.08 0.19 0.17
4.0: 0.58 0.00 0.05 0.00 0.04 0.01 0.01 0.13 0.29 0.28
4.2: 0.62 0.00 0.07 0.00 0.04 0.01 0.01 0.13 0.32 0.31
4.4: 0.64 0.01 0.09 0.00 0.04 0.01 0.01 0.13 0.32 0.32
4.6: 0.64 0.01 0.09 0.00 0.05 0.01 0.01 0.13 0.33 0.31
4.8: 0.76 0.01 0.09 0.00 0.06 0.01 0.01 0.17 0.38 0.38
5.0: 0.69 0.01 0.06 0.00 0.06 0.01 0.00 0.16 0.35 0.34
5.2: 0.71 0.01 0.04 0.00 0.06 0.01 0.00 0.18 0.35 0.36
5.4: 0.69 0.01 0.03 0.00 0.06 0.01 0.00 0.19 0.35 0.34
5.6: 0.79 0.01 0.02 0.00 0.07 0.02 0.00 0.23 0.40 0.40
5.8: 0.73 0.01 0.02 0.00 0.07 0.02 0.00 0.21 0.36 0.37
6.0: 0.73 0.01 0.02 0.00 0.07 0.02 0.00 0.22 0.37 0.36
6.2: 0.66 0.01 0.01 0.00 0.06 0.01 0.00 0.20 0.33 0.33
6.4: 0.63 0.01 0.01 0.00 0.06 0.01 0.00 0.20 0.31 0.32
6.6: 0.45 0.00 0.00 0.00 0.05 0.01 0.00 0.14 0.24 0.21
6.8: 0.33 0.00 0.00 0.00 0.04 0.01 0.00 0.10 0.19 0.14
7.0: 0.30 0.00 0.00 0.00 0.03 0.01 0.00 0.09 0.17 0.13
7.2: 0.32 0.00 0.00 0.00 0.03 0.01 0.00 0.10 0.16 0.16
7.4: 0.32 0.00 0.00 0.00 0.03 0.01 0.00 0.09 0.13 0.19
7.6: 0.16 0.00 0.00 0.00 0.02 0.01 0.00 0.03 0.03 0.14
7.8: 0.03 0.00 0.00 0.00 0.00 0.00 0.00 0.00 0.02 0.01
8.0: 0.14 0.00 0.00 0.00 0.01 0.01 0.00 0.01 0.11 0.03
8.2: 0.41 0.00 0.00 0.00 0.02 0.03 0.00 0.02 0.23 0.18
8.4: 0.48 0.00 0.00 0.00 0.03 0.04 0.00 0.02 0.23 0.25
8.6: 0.56 0.00 0.00 0.00 0.03 0.04 0.00 0.02 0.30 0.26
8.8: 0.59 0.00 0.00 0.00 0.03 0.05 0.00 0.02 0.30 0.29

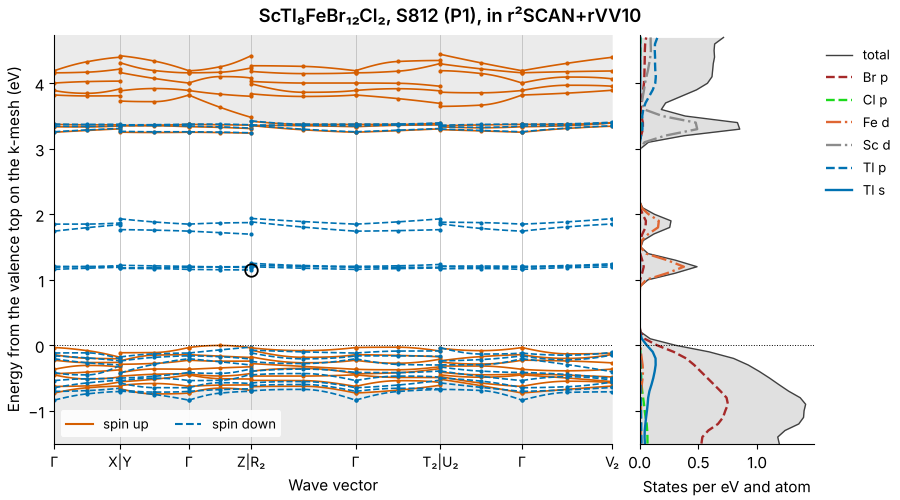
Bands and density of states of S812, in its cell of 24 atoms. The gap is 1.15 eV and indirect. The valence top lies at k = (0.33, 0.33, 0.33) in the calculated cell's axes with most weight on Br p, and the conduction bottom at Z with most on Fe d. Dots are calculated levels and lines join them in order of energy; only 16 bands round the valence top were kept for each spin, and any others lie in the grey areas. A ring marks the conduction bottom.

S921, an ordered state, has 24 atoms in the cell that was calculated.
Its relaxation, from the learned potential's structure, with the volume in Å³/atom, the pressure in GPa, the largest force in eV/Å and the energy in meV/atom above the last step's:
30.254 +0.48 0.082 +0.85
30.863 -0.01 0.099 +0.72
30.649 +0.03 0.049 +0.08
30.446 +0.04 0.045 +0.06
30.529 +0.06 0.011 -0.01
30.672 -0.03 0.015 0.00
Relaxed:
P1; a 8.830, b 9.088, c 9.313, α 95.5, β 96.7, γ 94.2
Sc 0.693 0.824 0.728
Tl 0.897 0.282 0.997
Tl 0.095 0.714 0.004
Tl 0.252 0.583 0.514
Tl 0.763 0.424 0.488
Tl 0.863 0.918 0.348
Tl 0.461 0.260 0.903
Tl 0.137 0.089 0.650
Tl 0.537 0.736 0.106
Fe 0.308 0.174 0.275
Br 0.760 0.097 0.662
Br 0.419 0.276 0.528
Br 0.861 0.585 0.211
Br 0.184 0.083 0.018
Br 0.967 0.755 0.657
Br 0.044 0.247 0.342
Br 0.415 0.868 0.786
Br 0.247 0.913 0.342
Br 0.661 0.553 0.815
Br 0.346 0.438 0.189
Br 0.572 0.122 0.214
Br 0.135 0.419 0.792
Cl 0.591 0.726 0.476
Cl 0.804 0.912 0.982
Sc has 6 Br/Cl at 2.47–2.68 Å; Tl has 6 to 8 Br/Cl at 3.14–3.90 Å (uncounted ones from 3.87); Fe has 6 Br at 2.51–2.61 Å.
By those neighbours, no two Sc share an anion; the Tl polyhedra share corners, edges and faces with one another and form a three-dimensional network; no two Fe share an anion. All the bonds between cations and anions together form a three-dimensional network.

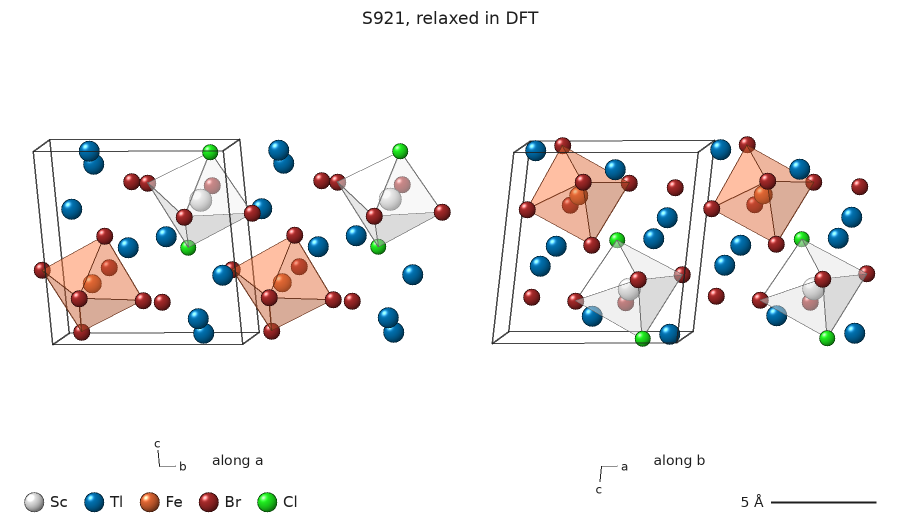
S921, relaxed in DFT, seen along a (left) and along b (right), with its conventional cell outlined. Polyhedra are drawn round Sc and Fe, and the bonds of Tl are left out.

Volume 30.67 Å³/atom. Energy +5.8 meV/atom above DFT's lowest, where the learned potential had +7.1 above its own lowest of these.
On the final k-mesh, 3×3×3, the largest force is 0.014 eV/Å.
The gap is 1.12 eV, and the smallest direct one 1.14 eV.
The valence top lies at T_2 in the down spin, and is, by the weights at the k-mesh's own edge, 67% Br p, 26% Tl s and 3% Fe d. Its inverse masses along x, y and z are 0.85, 0.56 and 1.06 per electron mass.
The conduction bottom lies at Z in the down spin, and is, by the weights at the k-mesh's own edge, 90% Fe d and 7% Br p. Its inverse masses along x, y and z are 0.15, 0.18 and 0.16 per electron mass.
The net moment's size is 5.00 μB for the 24 atoms, with Fe 3.88 and Br 0.00 to 0.12 in the atoms' spheres.
The relaxation and the bands in r²SCAN+rVV10 took 3473 s on 60 CPU cores (Intel(R) Xeon(R) Processor).
The bands nearest the valence top, in eV from it, for the up spin:
Γ: -0.70 -0.61 -0.43 -0.37 -0.33 -0.28 -0.17 -0.09 3.15 3.33 3.41 3.80 3.95 4.17 4.23 4.25
X: -0.63 -0.57 -0.46 -0.37 -0.33 -0.25 -0.16 -0.09 3.20 3.38 3.43 3.67 3.74 4.22 4.28 4.43
Y: -0.66 -0.55 -0.50 -0.39 -0.33 -0.28 -0.17 -0.06 3.24 3.30 3.46 3.68 3.85 4.14 4.29 4.38
Z: -0.61 -0.53 -0.48 -0.40 -0.36 -0.26 -0.21 -0.16 3.19 3.34 3.41 3.58 3.93 4.05 4.18 4.48
R_2: -0.64 -0.57 -0.44 -0.34 -0.24 -0.20 -0.04 0.00 3.32 3.38 3.45 3.68 3.79 3.98 4.19 4.35
T_2: -0.62 -0.52 -0.45 -0.39 -0.36 -0.21 -0.17 -0.03 3.27 3.39 3.45 3.81 3.93 4.05 4.22 4.32
U_2: -0.61 -0.52 -0.49 -0.31 -0.23 -0.18 -0.07 -0.01 3.19 3.33 3.40 3.45 3.88 4.06 4.22 4.44
V_2: -0.62 -0.60 -0.53 -0.46 -0.35 -0.30 -0.15 0.02 3.23 3.38 3.45 3.53 3.88 4.11 4.24 4.51
0.5 of the way from Γ to X: -0.67 -0.57 -0.51 -0.43 -0.31 -0.26 -0.19 -0.05 3.18 3.36 3.42 3.76 3.80 4.08 4.27 4.44
0.5 of the way from Y to Γ: -0.66 -0.59 -0.53 -0.35 -0.31 -0.26 -0.18 -0.08 3.19 3.32 3.44 3.75 3.90 4.04 4.27 4.40
0.5 of the way from Γ to Z: -0.61 -0.57 -0.51 -0.39 -0.34 -0.26 -0.21 -0.08 3.17 3.33 3.41 3.68 3.96 4.11 4.24 4.40
0.5 of the way from R_2 to Γ: -0.62 -0.55 -0.48 -0.41 -0.36 -0.20 -0.11 -0.05 3.26 3.37 3.42 3.78 3.88 4.04 4.18 4.28
0.5 of the way from Γ to T_2: -0.64 -0.58 -0.54 -0.40 -0.37 -0.25 -0.16 -0.05 3.22 3.35 3.42 3.79 3.94 4.11 4.25 4.36
0.5 of the way from U_2 to Γ: -0.63 -0.54 -0.49 -0.44 -0.27 -0.20 -0.15 -0.07 3.17 3.35 3.41 3.60 3.94 4.05 4.29 4.38
0.5 of the way from Γ to V_2: -0.65 -0.55 -0.49 -0.42 -0.32 -0.31 -0.18 -0.04 3.19 3.35 3.44 3.60 3.95 4.03 4.27 4.37
The bands nearest the valence top, in eV from it, for the down spin:
Γ: -0.73 -0.67 -0.66 -0.41 -0.38 -0.30 -0.24 -0.12 1.16 1.22 1.22 1.75 1.86 3.18 3.34 3.42
X: -0.69 -0.64 -0.56 -0.44 -0.36 -0.33 -0.18 -0.06 1.19 1.22 1.23 1.80 1.92 3.22 3.39 3.44
Y: -0.65 -0.62 -0.56 -0.51 -0.46 -0.31 -0.17 -0.10 1.21 1.22 1.24 1.80 1.94 3.25 3.31 3.47
Z: -0.65 -0.60 -0.50 -0.45 -0.39 -0.29 -0.25 -0.12 1.15 1.20 1.21 1.72 1.89 3.19 3.35 3.42
R_2: -0.65 -0.62 -0.58 -0.52 -0.34 -0.19 -0.15 -0.05 1.19 1.25 1.28 1.90 1.98 3.33 3.39 3.46
T_2: -0.68 -0.62 -0.54 -0.48 -0.39 -0.34 -0.23 0.02 1.16 1.23 1.23 1.82 1.97 3.28 3.40 3.45
U_2: -0.62 -0.59 -0.55 -0.44 -0.36 -0.15 -0.11 0.00 1.17 1.22 1.25 1.80 1.94 3.21 3.34 3.41
V_2: -0.70 -0.60 -0.58 -0.54 -0.46 -0.40 -0.21 0.01 1.23 1.24 1.27 1.88 1.94 3.25 3.38 3.46
0.5 of the way from Γ to X: -0.70 -0.65 -0.54 -0.50 -0.42 -0.32 -0.19 -0.07 1.18 1.22 1.23 1.78 1.88 3.20 3.36 3.43
0.5 of the way from Y to Γ: -0.69 -0.65 -0.60 -0.49 -0.41 -0.30 -0.19 -0.11 1.19 1.21 1.23 1.78 1.89 3.21 3.33 3.44
0.5 of the way from Γ to Z: -0.75 -0.64 -0.54 -0.47 -0.37 -0.32 -0.22 -0.15 1.16 1.20 1.22 1.74 1.88 3.19 3.34 3.41
0.5 of the way from R_2 to Γ: -0.68 -0.61 -0.58 -0.44 -0.36 -0.31 -0.16 -0.11 1.19 1.23 1.24 1.81 1.92 3.27 3.38 3.42
0.5 of the way from Γ to T_2: -0.68 -0.64 -0.56 -0.51 -0.40 -0.31 -0.22 -0.10 1.17 1.21 1.23 1.78 1.91 3.23 3.36 3.43
0.5 of the way from U_2 to Γ: -0.64 -0.59 -0.56 -0.49 -0.34 -0.25 -0.17 -0.12 1.17 1.21 1.24 1.76 1.89 3.19 3.35 3.42
0.5 of the way from Γ to V_2: -0.70 -0.63 -0.61 -0.48 -0.43 -0.28 -0.20 -0.07 1.20 1.22 1.24 1.81 1.89 3.21 3.35 3.45
The density of states per eV and atom, smeared by 0.1 eV, against the energy in eV from the valence top. An orbital's share counts only what lies in the atoms' spheres. Energies with no states are left out. Columns: total, Cl p, Sc d, Fe d, Br p, Br d, Tl s, Tl p, up, down.
-5.4: 0.07 0.00 0.00 0.02 0.01 0.00 0.02 0.00 0.06 0.01
-5.2: 0.43 0.00 0.00 0.14 0.05 0.00 0.09 0.00 0.33 0.10
-5.0: 0.79 0.01 0.00 0.34 0.08 0.00 0.13 0.00 0.60 0.19
-4.8: 0.61 0.01 0.00 0.18 0.06 0.00 0.14 0.00 0.40 0.21
-4.6: 0.74 0.01 0.00 0.07 0.09 0.00 0.23 0.00 0.36 0.37
-4.4: 0.67 0.01 0.00 0.05 0.08 0.00 0.22 0.00 0.37 0.30
-4.2: 0.54 0.01 0.00 0.03 0.07 0.00 0.19 0.00 0.30 0.24
-4.0: 0.41 0.01 0.00 0.01 0.06 0.00 0.14 0.00 0.23 0.18
-3.8: 0.32 0.01 0.00 0.00 0.07 0.00 0.08 0.00 0.17 0.15
-3.6: 0.22 0.01 0.00 0.00 0.05 0.00 0.05 0.00 0.08 0.14
-3.4: 0.29 0.04 0.00 0.00 0.05 0.00 0.02 0.00 0.14 0.14
-3.2: 0.31 0.03 0.00 0.00 0.09 0.00 0.02 0.00 0.17 0.14
-3.0: 0.72 0.05 0.01 0.01 0.25 0.00 0.01 0.01 0.35 0.37
-2.8: 1.03 0.09 0.01 0.02 0.34 0.00 0.02 0.01 0.46 0.57
-2.6: 1.01 0.09 0.01 0.03 0.34 0.00 0.02 0.01 0.45 0.56
-2.4: 0.98 0.07 0.02 0.04 0.36 0.00 0.03 0.01 0.44 0.55
-2.2: 0.92 0.05 0.02 0.03 0.35 0.00 0.04 0.01 0.43 0.48
-2.0: 0.93 0.06 0.01 0.02 0.36 0.00 0.04 0.01 0.47 0.46
-1.8: 0.95 0.06 0.01 0.02 0.38 0.00 0.05 0.01 0.46 0.49
-1.6: 1.02 0.05 0.01 0.01 0.44 0.00 0.04 0.01 0.53 0.49
-1.4: 1.11 0.06 0.00 0.01 0.51 0.00 0.04 0.01 0.58 0.53
-1.2: 1.39 0.06 0.00 0.01 0.68 0.00 0.05 0.02 0.72 0.67
-1.0: 1.49 0.05 0.00 0.01 0.77 0.00 0.06 0.01 0.77 0.72
-0.8: 1.42 0.04 0.00 0.01 0.76 0.00 0.06 0.01 0.72 0.70
-0.6: 1.30 0.02 0.00 0.02 0.70 0.00 0.09 0.01 0.65 0.65
-0.4: 1.01 0.01 0.00 0.03 0.52 0.00 0.12 0.01 0.52 0.48
-0.2: 0.79 0.01 0.00 0.02 0.38 0.00 0.14 0.01 0.44 0.36
0.0: 0.38 0.00 0.00 0.01 0.18 0.00 0.08 0.00 0.21 0.16
0.2: 0.02 0.00 0.00 0.00 0.01 0.00 0.00 0.00 0.01 0.01
1.0: 0.05 0.00 0.00 0.04 0.00 0.00 0.00 0.00 0.00 0.05
1.2: 0.47 0.00 0.00 0.37 0.03 0.00 0.00 0.00 0.00 0.47
1.4: 0.10 0.00 0.00 0.08 0.01 0.00 0.00 0.00 0.00 0.10
1.6: 0.02 0.00 0.00 0.01 0.00 0.00 0.00 0.00 0.00 0.02
1.8: 0.23 0.00 0.00 0.14 0.04 0.00 0.00 0.00 0.00 0.23
2.0: 0.15 0.00 0.00 0.09 0.03 0.00 0.00 0.00 0.00 0.15
3.0: 0.03 0.00 0.01 0.00 0.00 0.00 0.00 0.00 0.02 0.01
3.2: 0.40 0.00 0.19 0.00 0.02 0.01 0.00 0.03 0.21 0.19
3.4: 0.79 0.01 0.43 0.00 0.03 0.01 0.00 0.03 0.39 0.39
3.6: 0.32 0.00 0.11 0.00 0.02 0.00 0.00 0.04 0.16 0.16
3.8: 0.32 0.00 0.04 0.00 0.02 0.00 0.00 0.07 0.17 0.15
4.0: 0.46 0.00 0.04 0.00 0.03 0.01 0.01 0.10 0.23 0.23
4.2: 0.48 0.00 0.06 0.00 0.03 0.01 0.00 0.10 0.25 0.23
4.4: 0.61 0.00 0.10 0.00 0.04 0.01 0.00 0.12 0.31 0.30
4.6: 0.66 0.01 0.09 0.00 0.04 0.01 0.01 0.14 0.34 0.32
4.8: 0.73 0.01 0.07 0.00 0.05 0.01 0.01 0.16 0.37 0.36
5.0: 0.68 0.01 0.06 0.00 0.05 0.01 0.00 0.16 0.34 0.34
5.2: 0.68 0.01 0.03 0.00 0.05 0.01 0.00 0.18 0.34 0.34
5.4: 0.79 0.01 0.03 0.00 0.06 0.02 0.00 0.22 0.39 0.40
5.6: 0.82 0.01 0.02 0.00 0.07 0.02 0.00 0.23 0.41 0.41
5.8: 0.78 0.01 0.02 0.00 0.07 0.02 0.00 0.23 0.39 0.39
6.0: 0.78 0.01 0.02 0.00 0.08 0.02 0.00 0.23 0.39 0.39
6.2: 0.70 0.01 0.02 0.00 0.07 0.01 0.00 0.21 0.35 0.35
6.4: 0.62 0.01 0.01 0.00 0.07 0.01 0.00 0.19 0.30 0.32
6.6: 0.50 0.00 0.01 0.00 0.05 0.01 0.00 0.16 0.24 0.26
6.8: 0.33 0.00 0.00 0.00 0.03 0.01 0.00 0.10 0.17 0.16
7.0: 0.28 0.00 0.00 0.00 0.03 0.01 0.00 0.08 0.17 0.11
7.2: 0.12 0.00 0.00 0.00 0.02 0.00 0.00 0.03 0.10 0.02
7.4: 0.14 0.00 0.00 0.00 0.01 0.01 0.00 0.03 0.07 0.07
7.6: 0.29 0.00 0.00 0.00 0.02 0.01 0.00 0.07 0.12 0.17
7.8: 0.18 0.00 0.00 0.00 0.02 0.01 0.00 0.04 0.04 0.14
8.0: 0.04 0.00 0.00 0.00 0.00 0.00 0.00 0.00 0.01 0.03
8.2: 0.09 0.00 0.00 0.00 0.00 0.01 0.00 0.00 0.07 0.02
8.4: 0.38 0.00 0.00 0.00 0.02 0.03 0.00 0.02 0.23 0.15
8.6: 0.65 0.00 0.00 0.00 0.03 0.05 0.00 0.03 0.34 0.31
8.8: 0.72 0.00 0.00 0.00 0.04 0.06 0.01 0.03 0.37 0.35
9.0: 0.74 0.01 0.00 0.00 0.04 0.06 0.01 0.03 0.38 0.36

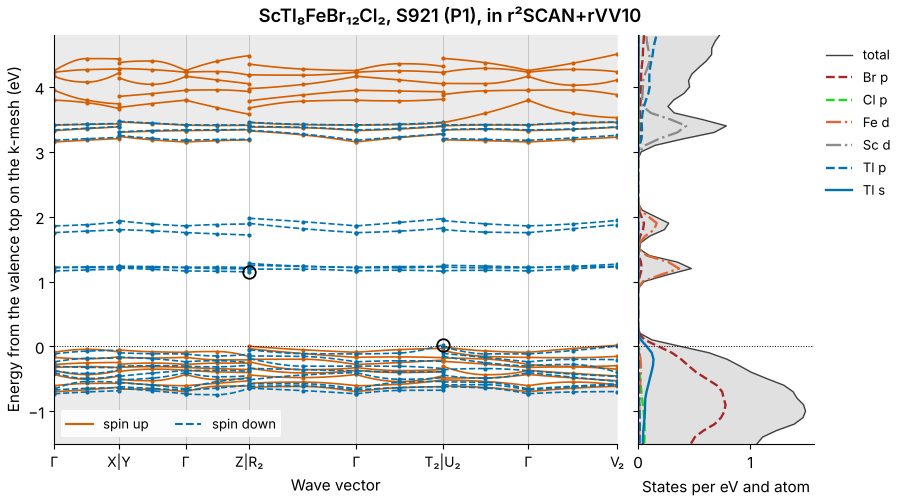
Bands and density of states of S921, in its cell of 24 atoms. The gap is 1.12 eV and indirect. The valence top lies at T₂ with most weight on Br p, and the conduction bottom at Z with most on Fe d. Dots are calculated levels and lines join them in order of energy; only 16 bands round the valence top were kept for each spin, and any others lie in the grey areas. Rings mark the band edges.

S928, an ordered state of polymorph S721, has 24 atoms in the cell that was calculated.
Relaxed:
P1; a 7.122, b 9.264, c 11.907, α 77.1, β 85.4, γ 87.1
Sc 0.300 0.787 0.257
Tl 0.098 0.834 0.623
Tl 0.134 0.163 0.382
Tl 0.438 0.467 0.635
Tl 0.787 0.533 0.374
Tl 0.877 0.563 0.923
Tl 0.349 0.440 0.081
Tl 0.826 0.045 0.098
Tl 0.397 0.960 0.907
Fe 0.928 0.219 0.741
Br 0.766 0.188 0.569
Br 0.968 0.854 0.354
Br 0.247 0.151 0.651
Br 0.463 0.817 0.443
Br 0.116 0.261 0.908
Br 0.609 0.719 0.136
Br 0.634 0.283 0.862
Br 0.878 0.947 0.840
Br 0.953 0.499 0.648
Br 0.283 0.496 0.357
Br 0.894 0.345 0.183
Br 0.343 0.660 0.824
Cl 0.123 0.744 0.098
Cl 0.352 0.051 0.168
Sc has 6 Br/Cl at 2.47–2.70 Å; Tl has 6 or 8 Br/Cl at 3.15–3.71 Å; Fe has 6 Br at 2.51–2.59 Å.
By those neighbours, no two Sc share an anion; the Tl polyhedra share corners, edges and faces with one another and form a three-dimensional network; no two Fe share an anion. All the bonds between cations and anions together form a three-dimensional network.
Volume 31.79 Å³/atom. Energy +8.0 meV/atom above DFT's lowest, where the learned potential had +7.2 above its own lowest of these.
On the final k-mesh, 4×3×2, the largest force is 0.066 eV/Å.
The gap is 1.09 eV, and the smallest direct one 1.12 eV.
The valence top lies at U in the down spin, and is, by the weights at the k-mesh's own edge, 66% Br p and 28% Tl s. Its inverse masses along x, y and z are 0.55, 0.82 and 1.07 per electron mass.
The conduction bottom lies at Z in the down spin, and is, by the weights at the k-mesh's own edge, 93% Fe d and 6% Br p. Its inverse masses along x, y and z are 0.20, 0.16 and 0.04 per electron mass.
The net moment's size is 5.00 μB for the 24 atoms, with Fe 3.88 and Br 0.00 to 0.13 in the atoms' spheres.
The relaxation and the bands in r²SCAN+rVV10 took 2029 s on 60 CPU cores (Intel(R) Xeon(R) Processor).

S940, an ordered state, has 24 atoms in the cell that was calculated.
Relaxed:
P1; a 7.151, b 9.309, c 11.879, α 76.0, β 83.7, γ 87.2
Sc 0.939 0.014 0.023
Tl 0.036 0.201 0.659
Tl 0.472 0.270 0.863
Tl 0.019 0.684 0.833
Tl 0.523 0.803 0.677
Tl 0.454 0.779 0.119
Tl 0.075 0.703 0.396
Tl 0.724 0.091 0.370
Tl 0.141 0.398 0.140
Fe 0.568 0.464 0.500
Br 0.512 0.190 0.599
Br 0.738 0.965 0.860
Br 0.977 0.302 0.925
Br 0.753 0.502 0.663
Br 0.979 0.908 0.572
Br 0.272 0.521 0.622
Br 0.919 0.722 0.117
Br 0.417 0.434 0.326
Br 0.887 0.390 0.403
Br 0.593 0.743 0.403
Br 0.119 0.037 0.201
Br 0.440 0.578 0.938
Cl 0.222 0.967 0.896
Cl 0.636 0.080 0.118
Sc has 6 Br/Cl at 2.46–2.69 Å; Tl has 6 to 9 Br/Cl at 3.15–3.80 Å (uncounted ones from 3.76); Fe has 6 Br at 2.51–2.58 Å.
By those neighbours, no two Sc share an anion; the Tl polyhedra share corners, edges and faces with one another and form a three-dimensional network; no two Fe share an anion. All the bonds between cations and anions together form a three-dimensional network.
Volume 31.77 Å³/atom. Energy +8.2 meV/atom above DFT's lowest, where the learned potential had +7.3 above its own lowest of these.
On the final k-mesh, 3×3×2, the largest force is 0.044 eV/Å.
The gap is 1.06 eV, and the smallest direct one 1.15 eV.
The valence top lies at R in the up spin, and is, by the weights at the k-mesh's own edge, 67% Br p, 24% Tl s and 6% Fe d. Its inverse masses along x, y and z are 0.50, 1.48 and 0.50 per electron mass.
The conduction bottom lies at Γ in the down spin, and is, by the weights at the k-mesh's own edge, 92% Fe d and 6% Br p. Its inverse masses along x, y and z are 0.18, 0.13 and 0.01 per electron mass.
The net moment's size is 5.00 μB for the 24 atoms, with Fe 3.88 and Br 0.00 to 0.12 in the atoms' spheres.
The relaxation and the bands in r²SCAN+rVV10 took 2135 s on 60 CPU cores (Intel(R) Xeon(R) Processor).

S985, an ordered state of polymorph S1031, has 48 atoms in the cell that was calculated.
Relaxed:
P1; a 8.712, b 9.066, c 19.272, α 99.7, β 98.4, γ 95.0
Sc 0.153 0.292 0.637
Sc 0.154 0.295 0.140
Tl 0.704 0.036 0.498
Tl 0.279 0.947 0.997
Tl 0.412 0.729 0.735
Tl 0.576 0.258 0.767
Tl 0.092 0.144 0.822
Tl 0.725 0.487 0.523
Tl 0.893 0.848 0.674
Tl 0.273 0.502 0.972
Tl 0.693 0.017 0.998
Tl 0.292 0.965 0.497
Tl 0.411 0.730 0.235
Tl 0.577 0.257 0.266
Tl 0.092 0.148 0.325
Tl 0.729 0.478 0.021
Tl 0.893 0.845 0.173
Tl 0.268 0.513 0.474
Fe 0.840 0.696 0.861
Fe 0.838 0.695 0.359
Br 0.871 0.210 0.662
Br 0.737 0.577 0.733
Br 0.439 0.202 0.908
Br 0.239 0.028 0.667
Br 0.752 0.952 0.832
Br 0.095 0.565 0.617
Br 0.109 0.774 0.835
Br 0.433 0.334 0.602
Br 0.566 0.646 0.893
Br 0.902 0.434 0.880
Br 0.545 0.779 0.588
Br 0.872 0.210 0.164
Br 0.737 0.575 0.233
Br 0.441 0.216 0.408
Br 0.943 0.796 0.493
Br 0.239 0.029 0.169
Br 0.753 0.954 0.331
Br 0.096 0.566 0.115
Br 0.108 0.775 0.334
Br 0.431 0.330 0.101
Br 0.568 0.652 0.394
Br 0.042 0.192 0.000
Br 0.900 0.434 0.382
Br 0.544 0.769 0.088
Cl 0.931 0.786 0.986
Cl 0.255 0.406 0.762
Cl 0.053 0.201 0.507
Cl 0.255 0.410 0.263
Sc has 6 Br/Cl at 2.43–2.70 Å; Tl has 7 or 8 Br/Cl at 3.08–3.73 Å (uncounted ones from 3.63); Fe has 6 Br/Cl at 2.40–2.64 Å.
By those neighbours, no two Sc share an anion; the Tl polyhedra share corners, edges and faces with one another and form a three-dimensional network; no two Fe share an anion. All the bonds between cations and anions together form a three-dimensional network.
Volume 30.72 Å³/atom. Energy +6.1 meV/atom above DFT's lowest, where the learned potential had +7.6 above its own lowest of these.
On the final k-mesh, 3×3×2, the largest force is 0.025 eV/Å.
The gap is 1.14 eV, and the smallest direct one 1.18 eV.
The valence top lies at k = (0.000, 0.333, 0.500) in the calculated cell's axes in the up spin, and is, by the weights at the k-mesh's own edge, 66% Br p and 29% Tl s. Its inverse masses along x, y and z are 0.21, 0.48 and 0.73 per electron mass.
The conduction bottom lies at k = (0.000, 0.000, 0.500) in the calculated cell's axes in the down spin, and is, by the weights at the k-mesh's own edge, 91% Fe d and 7% Br p. Its inverse masses along x, y and z are 0.16, 0.19 and 0.00 per electron mass.
The net moment's size is 10.00 μB for the 48 atoms, with Cl 0.00 to 0.07, Fe 3.88 to 3.89 and Br 0.00 to 0.13 in the atoms' spheres.
The relaxation and the bands in r²SCAN+rVV10 took 10729 s on 60 CPU cores (Intel(R) Xeon(R) Processor).
